# The electronic structure of KRbTa3AuO9, state by state

The nominal charges in KRbTa3AuO9 are K +1, Rb +1, Ta +5, Au +1 and O -2. A search with a learned interatomic potential found its low states, of which a few were chosen to stand for the rest. The states were relaxed in DFT (VASP 6.6.1, r²SCAN+rVV10, PAW, a cutoff of 600 eV, no spin-orbit coupling and no U), keeping their symmetry. They were picked by the potential's energies, as the lowest states of the close polymorphs and of some unlike ones, with samples of the orderings, so some low states are left out. The relaxations used a coarser k-mesh than the final energies and bands. A structure is given by its space group, its conventional cell in Å and degrees, and one atom of each site, with its Wyckoff position and fractional coordinates. Wave vectors and meshes refer to the primitive cell that was calculated, which isn't always the one printed. An atom's neighbours are those within 1.2 times the distance of its nearest, with each distance scaled by the two atoms' covalent radii, and any within the sum of those radii.

F1-1, one ordering of polymorph F1, has 60 atoms in the cell that was calculated.
Its relaxation, from the learned potential's structure, with the volume in Å³/atom, the pressure in GPa, the largest force in eV/Å and the energy in meV/atom above the last step's:
15.540 +0.81 0.293 +0.55
15.565 -0.02 0.031 0.00
Relaxed:
P-1; a 9.479, b 9.900, c 11.644, α 101.9, β 90.2, γ 118.4
K 2i 0.540 0.818 0.085
K 2i 0.095 0.152 0.649
Rb 2i 0.249 0.430 0.960
Rb 2i 0.099 0.521 0.250
Ta 2i 0.469 0.445 0.265
Ta 2i 0.583 0.174 0.213
Ta 2i 0.175 0.847 0.046
Ta 2i 0.950 0.902 0.866
Ta 2i 0.727 0.457 0.465
Ta 2i 0.152 0.810 0.595
Au 2i 0.442 0.875 0.389
Au 2i 0.327 0.112 0.432
O 2i 0.847 0.948 0.011
O 2i 0.484 0.576 0.174
O 2i 0.375 0.508 0.404
O 2i 0.256 0.264 0.209
O 2i 0.620 0.041 0.313
O 2i 0.434 0.664 0.845
O 2i 0.011 0.252 0.077
O 2i 0.265 0.720 0.473
O 2i 0.313 0.871 0.913
O 2i 0.377 0.007 0.151
O 2i 0.168 0.673 0.074
O 2i 0.798 0.337 0.326
O 2i 0.504 0.278 0.362
O 2i 0.160 0.947 0.504
O 2i 0.066 0.888 0.726
O 2i 0.943 0.625 0.524
O 2i 0.314 0.433 0.637
O 2i 0.049 0.905 0.161
K has 5 or 7 O at 2.59–3.10 Å; Rb has 5 or 6 O at 2.69–3.20 Å (uncounted ones from 3.24); Ta has 5 or 6 O at 1.79–2.33 Å (uncounted ones from 2.36); Au has 2 O at 2.01–2.07 Å.
By those neighbours, the K polyhedra share edges with one another and form isolated groups; the Rb polyhedra share edges with one another and form isolated groups; the Ta polyhedra share corners and edges with one another and form sheets; no two Au share an anion. All the bonds between cations and anions together form a three-dimensional network.

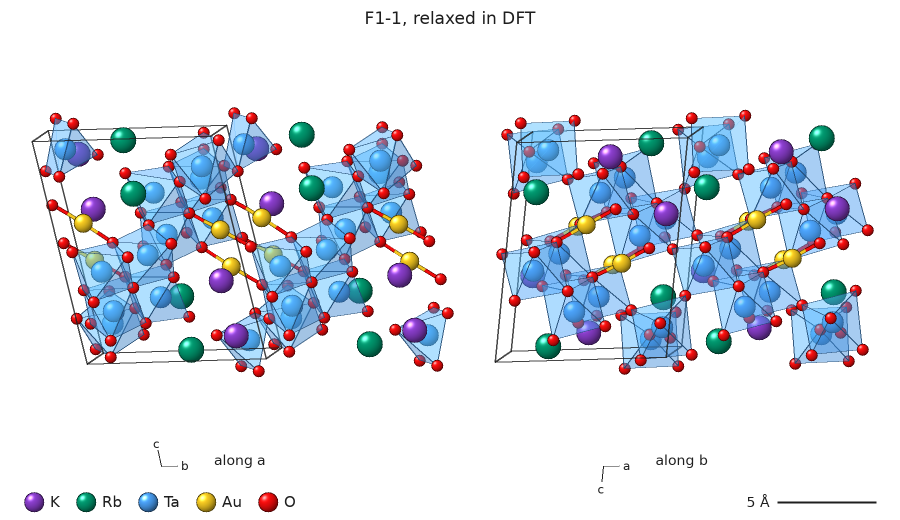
F1-1, relaxed in DFT, seen along a (left) and along b (right), with its conventional cell outlined. Polyhedra are drawn round Ta, and the bonds of K and Rb are left out.

Volume 15.57 Å³/atom. Energy 0.0 meV/atom above DFT's lowest, where the learned potential had 0.0 above its own lowest of these.
On the final k-mesh, 3×3×2, the largest force is 0.034 eV/Å.
The gap is 2.44 eV, and the smallest direct one 2.48 eV.
The valence top lies at k = (0.000, 0.000, 0.500) in the calculated cell's axes, and is 68% Au d, 16% O p and 11% Au s. Its inverse masses along x, y and z are 0.18, 0.35 and 0.01 per electron mass.
The conduction bottom lies at k = (-0.333, 0.333, 0.000) in the calculated cell's axes, and is 79% Ta d, 9% O p, 4% Au d and 3% Au s. Its inverse masses along x, y and z are 0.28, 0.20 and 0.13 per electron mass.
The relaxation and the bands in r²SCAN+rVV10 took 16061 s on 16 CPU cores (AMD EPYC).
In our DFT code, on that code's own k-mesh, r²SCAN without rVV10 gives a gap of 2.40 eV and the hybrid with 25.3% exact exchange 4.23 eV. That share is 1/ε∞, with ε∞ = 3.95 from r²SCAN's linear response for this state. Adding the shift gives 4.27 eV.
The bands nearest the valence top, in eV from it:
Γ: -1.26 -1.22 -1.18 -1.06 -1.02 -0.89 -0.35 0.00 2.55 2.61 2.73 2.74 2.93 3.15 3.21 3.42
X: -1.23 -1.22 -1.16 -1.06 -1.00 -0.88 -0.34 -0.04 2.42 2.63 2.88 2.99 3.10 3.23 3.26 3.38
Y: -1.28 -1.23 -1.18 -1.07 -1.04 -0.88 -0.35 0.00 2.54 2.66 2.73 2.77 2.94 3.13 3.27 3.34
Z: -1.23 -1.20 -1.16 -1.03 -1.00 -0.89 -0.36 -0.08 2.51 2.69 2.91 2.95 3.04 3.07 3.10 3.38
R_2: -1.26 -1.23 -1.18 -1.07 -1.02 -0.86 -0.37 -0.06 2.53 2.56 2.72 2.80 2.90 3.29 3.40 3.45
T_2: -1.24 -1.23 -1.15 -1.05 -0.99 -0.89 -0.35 -0.07 2.49 2.67 2.88 2.97 3.02 3.10 3.16 3.31
U_2: -1.25 -1.23 -1.20 -1.06 -1.03 -0.87 -0.38 -0.06 2.53 2.54 2.72 2.76 2.97 3.19 3.37 3.47
V_2: -1.23 -1.21 -1.14 -1.06 -0.99 -0.87 -0.33 -0.04 2.44 2.63 2.88 3.01 3.10 3.16 3.32 3.46
0.2 of the way from Γ to X: -1.26 -1.22 -1.18 -1.06 -1.02 -0.89 -0.35 -0.01 2.52 2.64 2.71 2.77 2.94 3.16 3.23 3.42
0.4 of the way from Γ to X: -1.25 -1.20 -1.18 -1.05 -1.03 -0.88 -0.34 -0.02 2.49 2.64 2.75 2.83 2.96 3.18 3.27 3.43
0.6 of the way from Γ to X: -1.25 -1.20 -1.17 -1.05 -1.03 -0.88 -0.34 -0.03 2.45 2.64 2.82 2.88 3.02 3.21 3.31 3.38
0.8 of the way from Γ to X: -1.24 -1.21 -1.16 -1.05 -1.01 -0.88 -0.34 -0.04 2.43 2.63 2.87 2.94 3.10 3.19 3.32 3.36
0.2 of the way from Y to Γ: -1.28 -1.23 -1.18 -1.07 -1.03 -0.88 -0.35 0.00 2.54 2.65 2.73 2.77 2.94 3.13 3.26 3.35
0.4 of the way from Y to Γ: -1.27 -1.23 -1.18 -1.07 -1.03 -0.88 -0.35 0.00 2.54 2.64 2.72 2.77 2.94 3.14 3.24 3.37
0.6 of the way from Y to Γ: -1.27 -1.23 -1.18 -1.06 -1.03 -0.88 -0.35 0.00 2.54 2.63 2.72 2.76 2.93 3.14 3.22 3.39
0.8 of the way from Y to Γ: -1.26 -1.22 -1.18 -1.06 -1.02 -0.88 -0.35 0.00 2.54 2.62 2.72 2.75 2.93 3.15 3.22 3.41
0.2 of the way from Γ to Z: -1.26 -1.21 -1.18 -1.06 -1.02 -0.89 -0.35 -0.01 2.53 2.64 2.73 2.75 2.94 3.14 3.21 3.40
0.4 of the way from Γ to Z: -1.25 -1.20 -1.17 -1.05 -1.03 -0.89 -0.35 -0.03 2.52 2.67 2.76 2.80 2.96 3.13 3.20 3.35
0.6 of the way from Γ to Z: -1.25 -1.19 -1.17 -1.04 -1.03 -0.89 -0.35 -0.05 2.51 2.68 2.82 2.86 2.99 3.11 3.18 3.33
0.8 of the way from Γ to Z: -1.24 -1.20 -1.16 -1.03 -1.01 -0.89 -0.36 -0.07 2.51 2.69 2.90 2.90 3.03 3.10 3.12 3.36
0.2 of the way from R_2 to Γ: -1.26 -1.23 -1.18 -1.07 -1.02 -0.87 -0.37 -0.06 2.52 2.58 2.72 2.79 2.90 3.27 3.39 3.44
0.4 of the way from R_2 to Γ: -1.27 -1.22 -1.18 -1.06 -1.02 -0.88 -0.36 -0.04 2.52 2.60 2.73 2.78 2.91 3.21 3.35 3.45
0.6 of the way from R_2 to Γ: -1.27 -1.22 -1.18 -1.06 -1.02 -0.88 -0.36 -0.02 2.53 2.61 2.73 2.76 2.92 3.16 3.29 3.46
0.8 of the way from R_2 to Γ: -1.26 -1.22 -1.18 -1.06 -1.02 -0.89 -0.35 -0.01 2.54 2.62 2.73 2.74 2.93 3.14 3.24 3.43
0.2 of the way from Γ to T_2: -1.26 -1.21 -1.18 -1.06 -1.02 -0.89 -0.35 -0.01 2.53 2.64 2.72 2.77 2.94 3.14 3.22 3.41
0.4 of the way from Γ to T_2: -1.26 -1.20 -1.17 -1.05 -1.03 -0.89 -0.35 -0.03 2.52 2.66 2.74 2.82 2.97 3.13 3.24 3.39
0.6 of the way from Γ to T_2: -1.25 -1.20 -1.16 -1.05 -1.02 -0.89 -0.35 -0.05 2.50 2.67 2.79 2.88 3.02 3.12 3.23 3.32
0.8 of the way from Γ to T_2: -1.25 -1.22 -1.16 -1.05 -1.00 -0.89 -0.35 -0.07 2.50 2.67 2.85 2.93 3.04 3.12 3.18 3.30
0.2 of the way from U_2 to Γ: -1.26 -1.23 -1.20 -1.06 -1.03 -0.87 -0.38 -0.06 2.52 2.56 2.72 2.77 2.96 3.18 3.35 3.47
0.4 of the way from U_2 to Γ: -1.26 -1.23 -1.20 -1.06 -1.03 -0.88 -0.37 -0.04 2.52 2.58 2.71 2.78 2.95 3.17 3.31 3.45
0.6 of the way from U_2 to Γ: -1.26 -1.23 -1.19 -1.06 -1.02 -0.88 -0.36 -0.02 2.53 2.60 2.71 2.77 2.94 3.15 3.27 3.43
0.8 of the way from U_2 to Γ: -1.26 -1.22 -1.19 -1.06 -1.02 -0.89 -0.35 -0.01 2.54 2.61 2.72 2.75 2.93 3.15 3.23 3.42
0.2 of the way from Γ to V_2: -1.26 -1.21 -1.18 -1.06 -1.03 -0.88 -0.35 -0.01 2.52 2.63 2.71 2.79 2.94 3.16 3.23 3.41
0.4 of the way from Γ to V_2: -1.26 -1.20 -1.18 -1.06 -1.04 -0.88 -0.34 -0.01 2.49 2.65 2.73 2.85 2.98 3.21 3.28 3.39
0.6 of the way from Γ to V_2: -1.25 -1.20 -1.16 -1.06 -1.02 -0.87 -0.34 -0.03 2.46 2.64 2.80 2.89 3.04 3.26 3.33 3.35
0.8 of the way from Γ to V_2: -1.24 -1.20 -1.15 -1.06 -1.00 -0.87 -0.33 -0.04 2.44 2.63 2.86 2.95 3.09 3.20 3.35 3.41
The density of states per eV and atom, smeared by 0.1 eV, against the energy in eV from the valence top. An orbital's share counts only what lies in the atoms' spheres. Energies with no states are left out. Columns: total, O p, K d, Rb d, Ta d, Au d.
-7.2: 0.11 0.05 0.00 0.00 0.01 0.02
-7.0: 0.20 0.10 0.00 0.00 0.02 0.03
-6.8: 0.25 0.12 0.00 0.00 0.03 0.04
-6.6: 0.20 0.10 0.00 0.00 0.03 0.02
-6.4: 0.49 0.26 0.00 0.00 0.10 0.01
-6.2: 0.73 0.39 0.00 0.00 0.16 0.02
-6.0: 0.59 0.31 0.00 0.00 0.12 0.02
-5.8: 0.49 0.26 0.00 0.00 0.09 0.01
-5.6: 0.49 0.25 0.00 0.00 0.08 0.01
-5.4: 0.54 0.28 0.00 0.00 0.09 0.02
-5.2: 0.58 0.30 0.00 0.00 0.09 0.02
-5.0: 0.57 0.29 0.00 0.00 0.08 0.02
-4.8: 0.74 0.39 0.00 0.00 0.10 0.04
-4.6: 0.74 0.38 0.00 0.00 0.09 0.04
-4.4: 0.54 0.28 0.00 0.00 0.06 0.03
-4.2: 0.62 0.33 0.00 0.00 0.06 0.04
-4.0: 0.72 0.38 0.00 0.00 0.07 0.05
-3.8: 0.79 0.42 0.00 0.00 0.07 0.08
-3.6: 0.83 0.43 0.00 0.00 0.06 0.10
-3.4: 0.86 0.46 0.00 0.00 0.06 0.11
-3.2: 0.88 0.48 0.00 0.00 0.06 0.11
-3.0: 0.95 0.52 0.00 0.00 0.05 0.14
-2.8: 1.05 0.59 0.00 0.00 0.05 0.14
-2.6: 1.01 0.58 0.00 0.00 0.04 0.14
-2.4: 0.96 0.60 0.00 0.00 0.03 0.09
-2.2: 0.85 0.55 0.00 0.00 0.02 0.07
-2.0: 0.99 0.61 0.00 0.00 0.02 0.13
-1.8: 0.80 0.48 0.00 0.00 0.01 0.13
-1.6: 0.78 0.39 0.00 0.00 0.01 0.24
-1.4: 0.64 0.26 0.00 0.00 0.01 0.27
-1.2: 0.53 0.17 0.00 0.00 0.01 0.28
-1.0: 0.36 0.12 0.00 0.00 0.01 0.18
-0.8: 0.11 0.02 0.00 0.00 0.00 0.06
-0.6: 0.01 0.00 0.00 0.00 0.00 0.01
-0.4: 0.12 0.01 0.00 0.00 0.00 0.07
-0.2: 0.08 0.01 0.00 0.00 0.00 0.05
0.0: 0.12 0.01 0.00 0.00 0.00 0.07
0.2: 0.01 0.00 0.00 0.00 0.00 0.00
2.4: 0.10 0.01 0.00 0.00 0.06 0.00
2.6: 0.24 0.02 0.00 0.00 0.15 0.01
2.8: 0.28 0.03 0.00 0.00 0.16 0.01
3.0: 0.24 0.03 0.00 0.00 0.13 0.01
3.2: 0.26 0.03 0.00 0.00 0.15 0.01
3.4: 0.37 0.05 0.00 0.00 0.22 0.01
3.6: 0.53 0.07 0.00 0.00 0.31 0.01
3.8: 0.58 0.09 0.00 0.00 0.33 0.01
4.0: 0.48 0.07 0.00 0.00 0.26 0.01
4.2: 0.50 0.08 0.00 0.00 0.28 0.01
4.4: 0.48 0.08 0.00 0.00 0.25 0.01
4.6: 0.44 0.07 0.00 0.00 0.20 0.01
4.8: 0.50 0.08 0.00 0.00 0.23 0.01
5.0: 0.56 0.09 0.00 0.00 0.26 0.01
5.2: 0.66 0.11 0.01 0.01 0.33 0.01
5.4: 0.58 0.10 0.01 0.01 0.27 0.01
5.6: 0.45 0.08 0.01 0.01 0.17 0.01
5.8: 0.22 0.04 0.00 0.00 0.07 0.00
6.0: 0.08 0.01 0.00 0.00 0.01 0.00
6.2: 0.20 0.02 0.01 0.01 0.03 0.00
6.4: 0.19 0.02 0.01 0.01 0.03 0.00
6.6: 0.34 0.03 0.01 0.02 0.08 0.00
6.8: 0.32 0.03 0.01 0.02 0.09 0.00
7.0: 0.35 0.03 0.02 0.02 0.10 0.00
7.2: 0.47 0.04 0.02 0.03 0.13 0.00
7.4: 0.47 0.04 0.02 0.03 0.13 0.00
7.6: 0.50 0.04 0.03 0.04 0.14 0.00
7.8: 0.43 0.04 0.03 0.03 0.12 0.00
8.0: 0.48 0.04 0.04 0.04 0.11 0.00
8.2: 0.57 0.05 0.05 0.05 0.13 0.00
8.4: 0.52 0.05 0.06 0.05 0.11 0.00
8.6: 0.54 0.06 0.07 0.06 0.10 0.00
8.8: 0.51 0.06 0.06 0.05 0.10 0.00
9.0: 0.45 0.05 0.06 0.04 0.09 0.00
9.2: 0.50 0.06 0.06 0.04 0.11 0.00
9.4: 0.58 0.07 0.08 0.05 0.12 0.00
9.6: 0.55 0.07 0.09 0.05 0.10 0.00
9.8: 0.54 0.06 0.10 0.06 0.09 0.00
10.0: 0.60 0.07 0.12 0.06 0.09 0.00
10.2: 0.59 0.07 0.12 0.06 0.10 0.00
10.4: 0.59 0.07 0.12 0.07 0.09 0.00
10.6: 0.63 0.07 0.14 0.08 0.09 0.00
10.8: 0.59 0.06 0.14 0.08 0.07 0.00
11.0: 0.51 0.05 0.12 0.07 0.05 0.00
11.2: 0.47 0.05 0.10 0.07 0.04 0.00
11.4: 0.39 0.04 0.07 0.06 0.02 0.00
11.6: 0.36 0.03 0.06 0.05 0.02 0.00

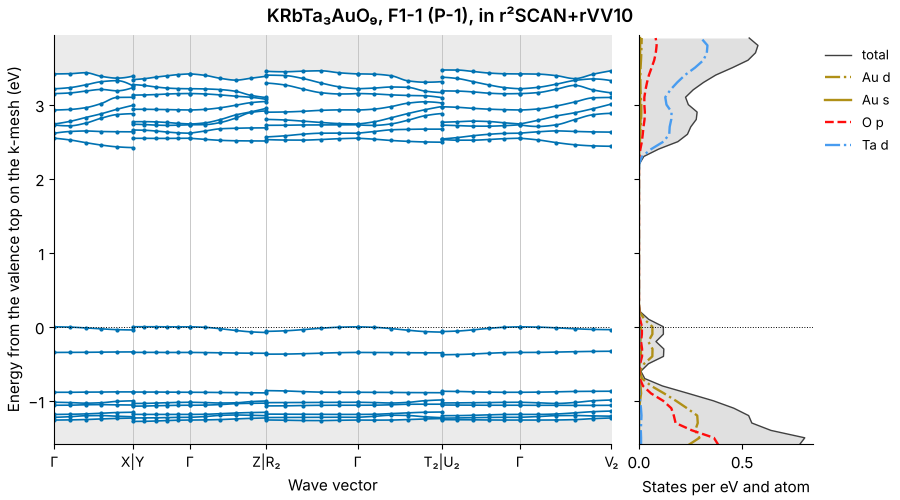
Bands and density of states of F1-1, in its cell of 60 atoms. The gap is 2.44 eV on the k-mesh, which misses an edge, and 2.42 eV along this path. On the mesh the valence top has most weight on Au d, and the conduction bottom on Ta d. Dots are calculated levels and lines join them in order of energy; only 16 bands round the valence top were kept, and any others lie in the grey areas.

F1-32, an ordering of polymorph F1, has 60 atoms in the cell that was calculated.
Its relaxation, from the learned potential's structure, with the volume in Å³/atom, the pressure in GPa, the largest force in eV/Å and the energy in meV/atom above the last step's:
15.540 +1.01 0.354 +3.11
15.615 +0.07 0.193 +0.46
15.708 -0.05 0.108 +0.26
15.681 +0.02 0.042 +0.02
15.671 +0.01 0.016 0.00
Relaxed:
P-1; a 9.462, b 9.920, c 11.622, α 101.9, β 90.4, γ 117.5
Rb 2i 0.727 0.184 0.913
K 2i 0.800 0.550 0.034
Rb 2i 0.582 0.484 0.751
K 2i 0.948 0.849 0.352
Ta 2i 0.029 0.558 0.736
Ta 2i 0.408 0.824 0.787
Ta 2i 0.322 0.153 0.953
Ta 2i 0.049 0.100 0.134
Ta 2i 0.270 0.545 0.534
Ta 2i 0.345 0.193 0.406
Au 2i 0.565 0.123 0.611
Au 2i 0.216 0.891 0.569
O 2i 0.895 0.046 0.988
O 2i 0.921 0.437 0.834
O 2i 0.865 0.489 0.599
O 2i 0.999 0.740 0.790
O 2i 0.573 0.955 0.685
O 2i 0.763 0.340 0.158
O 2i 0.770 0.745 0.930
O 2i 0.547 0.281 0.530
O 2i 0.440 0.140 0.091
O 2i 0.368 0.989 0.855
O 2i 0.483 0.325 0.921
O 2i 0.461 0.661 0.671
O 2i 0.226 0.723 0.637
O 2i 0.216 0.058 0.496
O 2i 0.184 0.117 0.272
O 2i 0.320 0.378 0.475
O 2i 0.879 0.566 0.366
O 2i 0.138 0.090 0.835
K has 5 O at 2.60–2.99 Å; Rb has 6 or 7 O at 2.69–3.20 Å; Ta has 6 O at 1.80–2.34 Å; Au has 2 O at 2.01–2.06 Å.
By those neighbours, the K polyhedra share edges with one another and form isolated groups; the Rb polyhedra share corners with one another and form isolated groups; the Ta polyhedra share corners and edges with one another and form sheets; no two Au share an anion. All the bonds between cations and anions together form a three-dimensional network.

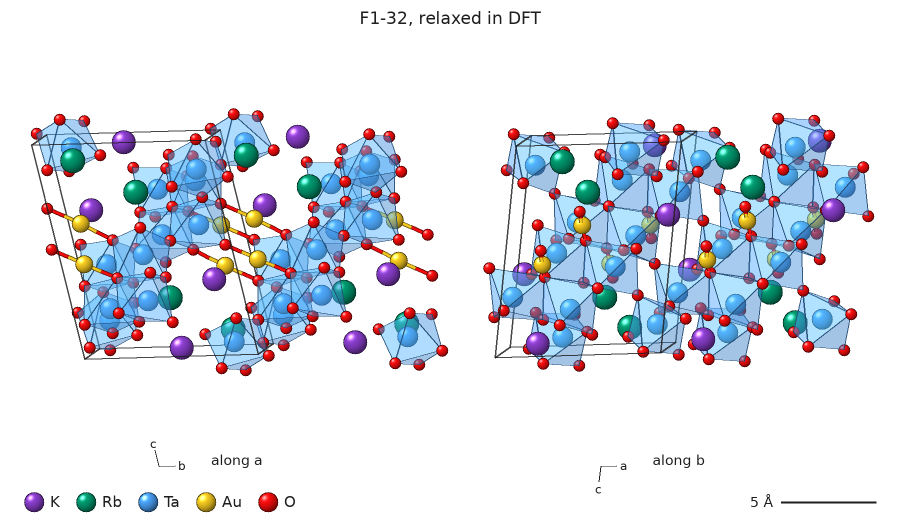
F1-32, relaxed in DFT, seen along a (left) and along b (right), with its conventional cell outlined. Polyhedra are drawn round Ta, and the bonds of K and Rb are left out.

Volume 15.67 Å³/atom. Energy +2.8 meV/atom above DFT's lowest, where the learned potential had +2.1 above its own lowest of these.
On the final k-mesh, 3×3×2, the largest force is 0.018 eV/Å.
The gap is 2.52 eV, and the smallest direct one 2.55 eV.
The valence top lies at k = (0.000, 0.000, 0.500) in the calculated cell's axes, and is 68% Au d, 16% O p and 12% Au s. Its inverse masses along x, y and z are 0.23, 0.33 and 0.03 per electron mass.
The conduction bottom lies at k = (-0.333, 0.333, 0.000) in the calculated cell's axes, and is 79% Ta d, 9% O p and 4% Au d. Its inverse masses along x, y and z are 0.20, 0.19 and 0.16 per electron mass.
The relaxation and the bands in r²SCAN+rVV10 took 17672 s on 16 CPU cores (AMD EPYC).
In our DFT code, on that code's own k-mesh, r²SCAN without rVV10 gives a gap of 2.48 eV and the hybrid with 25.3% exact exchange 4.31 eV. That share is 1/ε∞, with ε∞ = 3.95 from r²SCAN's linear response for F1-1, since this one's own ε∞ wasn't calculated. Adding the shift gives 4.35 eV.
The density of states per eV and atom, smeared by 0.1 eV, against the energy in eV from the valence top. An orbital's share counts only what lies in the atoms' spheres. Energies with no states are left out. Columns: total, Ta d, Au d, O p.
-7.2: 0.06 0.01 0.01 0.03
-7.0: 0.22 0.02 0.03 0.10
-6.8: 0.25 0.03 0.04 0.12
-6.6: 0.18 0.03 0.02 0.09
-6.4: 0.38 0.08 0.01 0.20
-6.2: 0.66 0.14 0.01 0.35
-6.0: 0.68 0.15 0.02 0.36
-5.8: 0.49 0.09 0.01 0.25
-5.6: 0.49 0.08 0.01 0.25
-5.4: 0.53 0.09 0.02 0.27
-5.2: 0.58 0.09 0.02 0.30
-5.0: 0.55 0.08 0.02 0.28
-4.8: 0.69 0.09 0.03 0.35
-4.6: 0.76 0.09 0.05 0.39
-4.4: 0.59 0.07 0.04 0.31
-4.2: 0.59 0.06 0.04 0.31
-4.0: 0.71 0.07 0.05 0.37
-3.8: 0.79 0.07 0.08 0.41
-3.6: 0.82 0.07 0.09 0.43
-3.4: 0.83 0.06 0.11 0.43
-3.2: 0.86 0.06 0.11 0.46
-3.0: 0.92 0.05 0.13 0.50
-2.8: 1.03 0.05 0.14 0.57
-2.6: 1.04 0.04 0.14 0.60
-2.4: 0.95 0.03 0.09 0.59
-2.2: 0.89 0.02 0.08 0.56
-2.0: 0.96 0.02 0.13 0.58
-1.8: 0.92 0.02 0.13 0.57
-1.6: 0.76 0.01 0.20 0.40
-1.4: 0.74 0.01 0.28 0.33
-1.2: 0.57 0.01 0.28 0.19
-1.0: 0.40 0.01 0.20 0.14
-0.8: 0.13 0.00 0.07 0.03
-0.6: 0.01 0.00 0.01 0.00
-0.4: 0.13 0.00 0.07 0.02
-0.2: 0.08 0.00 0.04 0.01
0.0: 0.12 0.00 0.06 0.01
0.2: 0.01 0.00 0.00 0.00
2.4: 0.04 0.03 0.00 0.00
2.6: 0.21 0.13 0.01 0.02
2.8: 0.27 0.16 0.01 0.02
3.0: 0.26 0.15 0.01 0.03
3.2: 0.25 0.14 0.01 0.03
3.4: 0.33 0.20 0.01 0.04
3.6: 0.48 0.29 0.01 0.07
3.8: 0.57 0.33 0.01 0.08
4.0: 0.52 0.29 0.01 0.08
4.2: 0.49 0.27 0.01 0.08
4.4: 0.50 0.26 0.01 0.08
4.6: 0.48 0.22 0.01 0.08
4.8: 0.48 0.21 0.01 0.08
5.0: 0.56 0.26 0.01 0.09
5.2: 0.63 0.31 0.01 0.10
5.4: 0.64 0.30 0.01 0.11
5.6: 0.50 0.20 0.01 0.09
5.8: 0.26 0.10 0.00 0.05
6.0: 0.06 0.01 0.00 0.01
6.2: 0.20 0.02 0.00 0.02
6.4: 0.12 0.02 0.00 0.01
6.6: 0.26 0.06 0.00 0.02
6.8: 0.36 0.09 0.00 0.03
7.0: 0.37 0.10 0.00 0.03
7.2: 0.44 0.11 0.00 0.04
7.4: 0.44 0.11 0.00 0.03
7.6: 0.46 0.11 0.00 0.04
7.8: 0.40 0.08 0.00 0.03

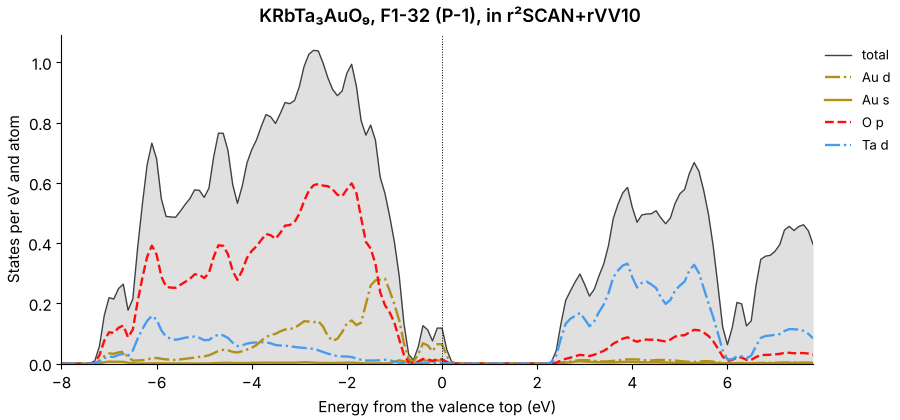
Density of states of F1-32, smeared by 0.1 eV. The gap on the k-mesh is 2.52 eV. The valence top has most weight on Au d, and the conduction bottom on Ta d. No bands along a path were calculated for this cell of 60 atoms.

F1-541, an ordering of polymorph F1, has 60 atoms in the cell that was calculated.
Its relaxation, from the learned potential's structure, with the volume in Å³/atom, the pressure in GPa, the largest force in eV/Å and the energy in meV/atom above the last step's:
15.540 +2.18 7.258 +92.09
15.293 +3.38 7.181 +89.46
15.266 +3.05 6.082 +74.55
15.210 +2.72 4.786 +59.54
15.343 +1.56 3.936 +45.41
15.362 +1.17 2.820 +35.45
15.380 +0.81 2.277 +28.26
15.393 +0.57 1.859 +23.11
15.406 +0.39 1.464 +18.03
15.433 +0.15 0.895 +11.86
15.456 +0.10 0.607 +6.91
15.506 -0.02 1.600 +5.42
15.566 -0.24 0.826 +3.43
15.627 -0.54 0.533 +2.30
15.601 -0.24 0.945 +2.75
15.604 -0.25 0.588 +1.55
15.520 +0.09 0.720 +2.50
15.604 -0.24 0.589 +1.55
15.309 +1.23 0.584 +2.87
15.583 -0.05 0.139 +0.11
15.581 +0.04 0.030 0.00
Relaxed:
P1; a 9.537, b 9.885, c 11.582, α 100.8, β 90.6, γ 118.7
K 0.571 0.835 0.073
Rb 0.384 0.791 0.308
K 0.216 0.485 0.978
Rb 0.887 0.486 0.744
Rb 0.733 0.573 0.035
Rb 0.449 0.173 0.912
K 0.092 0.151 0.647
K 0.925 0.850 0.362
Ta 0.470 0.450 0.265
Ta 0.589 0.182 0.208
Ta 0.414 0.812 0.795
Ta 0.167 0.849 0.058
Ta 0.832 0.150 0.947
Ta 0.953 0.895 0.867
Ta 0.735 0.469 0.463
Ta 0.533 0.549 0.731
Ta 0.162 0.809 0.601
Ta 0.270 0.539 0.535
Ta 0.055 0.107 0.138
Ta 0.851 0.191 0.403
Au 0.979 0.521 0.221
Au 0.564 0.118 0.605
Au 0.344 0.121 0.436
Au 0.666 0.882 0.566
O 0.856 0.949 0.014
O 0.478 0.584 0.174
O 0.377 0.512 0.405
O 0.263 0.263 0.210
O 0.643 0.069 0.307
O 0.446 0.656 0.850
O 0.024 0.253 0.066
O 0.241 0.701 0.484
O 0.308 0.836 0.928
O 0.385 0.006 0.150
O 0.125 0.673 0.123
O 0.822 0.368 0.319
O 0.203 0.658 0.689
O 0.860 0.327 0.909
O 0.699 0.148 0.083
O 0.621 0.986 0.857
O 0.989 0.739 0.934
O 0.739 0.285 0.519
O 0.391 0.952 0.690
O 0.568 0.347 0.155
O 0.625 0.493 0.590
O 0.752 0.730 0.791
O 0.534 0.417 0.816
O 0.156 0.037 0.995
O 0.515 0.282 0.359
O 0.181 0.958 0.515
O 0.080 0.887 0.738
O 0.941 0.639 0.533
O 0.315 0.430 0.643
O 0.055 0.915 0.174
O 0.685 0.576 0.361
O 0.950 0.081 0.833
O 0.944 0.121 0.274
O 0.058 0.368 0.485
O 0.835 0.046 0.490
O 0.494 0.720 0.641
K has 5 or 7 O at 2.54–3.05 Å (uncounted ones from 3.06); Rb has 4 or 6 O at 2.52–3.10 Å (uncounted ones from 3.05); Ta has 5 or 6 O at 1.78–2.34 Å (uncounted ones from 2.37); Au has 2 O at 2.00–2.12 Å.
By those neighbours, the K polyhedra share edges with one another and form isolated groups; the Rb polyhedra share corners and edges with one another and form isolated groups; the Ta polyhedra share corners and edges with one another and form sheets; no two Au share an anion. All the bonds between cations and anions together form a three-dimensional network.

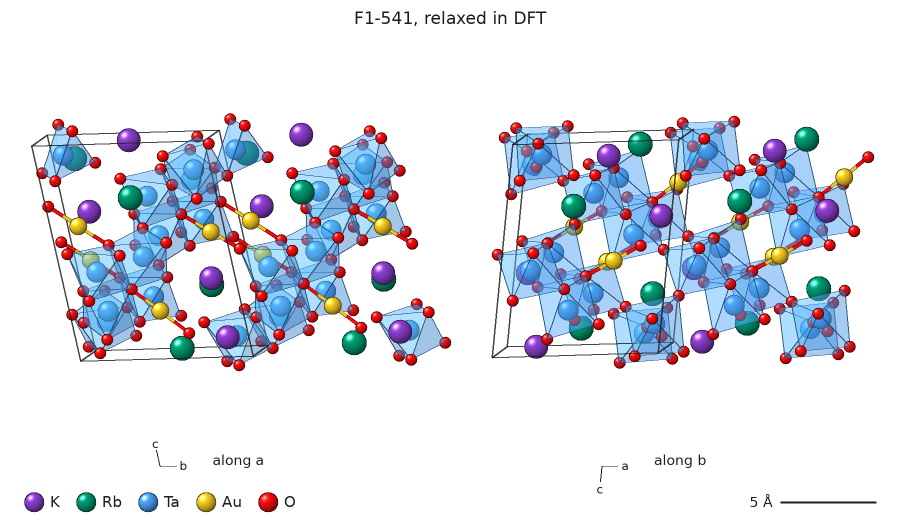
F1-541, relaxed in DFT, seen along a (left) and along b (right), with its conventional cell outlined. Polyhedra are drawn round Ta, and the bonds of K and Rb are left out.

Volume 15.58 Å³/atom. Energy +10.4 meV/atom above DFT's lowest, where the learned potential had +10.7 above its own lowest of these.
On the final k-mesh, 3×3×2, the largest force is 0.029 eV/Å.
The gap is 2.58 eV, and the smallest direct one 2.60 eV.
The valence top lies at k = (0.000, 0.000, 0.000) in the calculated cell's axes, and is 69% Au d, 17% O p and 10% Au s. Its inverse masses along x, y and z are 0.10, 0.23 and 0.02 per electron mass.
The conduction bottom lies at k = (-0.333, 0.333, 0.000) in the calculated cell's axes, and is 56% Ta d, 13% Au d, 13% O p, 9% Au s and 4% O s. Its inverse masses along x, y and z are 0.32, 0.60 and 0.44 per electron mass.
The relaxation and the bands in r²SCAN+rVV10 took 22376 s on 16 CPU cores (AMD EPYC), not counting earlier runs of it.
In our DFT code, on that code's own k-mesh, r²SCAN without rVV10 gives a gap of 2.56 eV and the hybrid with 25.3% exact exchange 4.45 eV. That share is 1/ε∞, with ε∞ = 3.95 from r²SCAN's linear response for F1-1, since this one's own ε∞ wasn't calculated. Adding the shift gives 4.46 eV.
The density of states per eV and atom, smeared by 0.1 eV, against the energy in eV from the valence top. An orbital's share counts only what lies in the atoms' spheres. Energies with no states are left out. Columns: total, Ta d, Au d, O p.
-7.2: 0.02 0.00 0.00 0.01
-7.0: 0.26 0.03 0.05 0.12
-6.8: 0.09 0.01 0.01 0.04
-6.6: 0.19 0.02 0.03 0.09
-6.4: 0.40 0.08 0.02 0.21
-6.2: 0.63 0.14 0.01 0.34
-6.0: 0.69 0.15 0.01 0.38
-5.8: 0.48 0.09 0.01 0.25
-5.6: 0.47 0.08 0.01 0.24
-5.4: 0.59 0.09 0.02 0.30
-5.2: 0.59 0.09 0.02 0.30
-5.0: 0.60 0.09 0.02 0.31
-4.8: 0.64 0.09 0.03 0.33
-4.6: 0.76 0.10 0.04 0.40
-4.4: 0.66 0.08 0.04 0.35
-4.2: 0.64 0.07 0.05 0.33
-4.0: 0.63 0.06 0.05 0.33
-3.8: 0.76 0.07 0.06 0.41
-3.6: 0.79 0.07 0.06 0.43
-3.4: 0.80 0.06 0.06 0.45
-3.2: 0.84 0.06 0.08 0.47
-3.0: 0.85 0.05 0.10 0.47
-2.8: 0.95 0.05 0.12 0.54
-2.6: 1.00 0.04 0.12 0.58
-2.4: 1.04 0.03 0.16 0.60
-2.2: 1.11 0.03 0.26 0.58
-2.0: 1.00 0.02 0.18 0.57
-1.8: 1.04 0.02 0.21 0.57
-1.6: 0.78 0.01 0.20 0.41
-1.4: 0.50 0.01 0.14 0.25
-1.2: 0.73 0.01 0.32 0.27
-1.0: 0.47 0.01 0.21 0.16
-0.8: 0.14 0.00 0.07 0.03
-0.6: 0.01 0.00 0.00 0.00
-0.2: 0.03 0.00 0.02 0.00
0.0: 0.13 0.00 0.07 0.02
0.2: 0.01 0.00 0.01 0.00
2.4: 0.01 0.00 0.00 0.00
2.6: 0.17 0.09 0.01 0.01
2.8: 0.33 0.21 0.01 0.03
3.0: 0.19 0.12 0.00 0.02
3.2: 0.26 0.15 0.01 0.03
3.4: 0.36 0.22 0.01 0.04
3.6: 0.47 0.28 0.01 0.06
3.8: 0.56 0.32 0.01 0.08
4.0: 0.50 0.27 0.02 0.08
4.2: 0.46 0.24 0.01 0.07
4.4: 0.55 0.29 0.01 0.09
4.6: 0.47 0.23 0.01 0.08
4.8: 0.53 0.26 0.01 0.09
5.0: 0.57 0.28 0.01 0.10
5.2: 0.55 0.26 0.01 0.09
5.4: 0.57 0.26 0.00 0.10
5.6: 0.46 0.19 0.01 0.08
5.8: 0.34 0.12 0.00 0.06
6.0: 0.29 0.05 0.00 0.04
6.2: 0.26 0.03 0.00 0.03
6.4: 0.16 0.03 0.00 0.02
6.6: 0.27 0.07 0.00 0.02
6.8: 0.33 0.09 0.00 0.03
7.0: 0.35 0.10 0.00 0.03
7.2: 0.38 0.11 0.00 0.03
7.4: 0.43 0.12 0.00 0.04
7.6: 0.40 0.11 0.00 0.03
7.8: 0.37 0.08 0.00 0.03

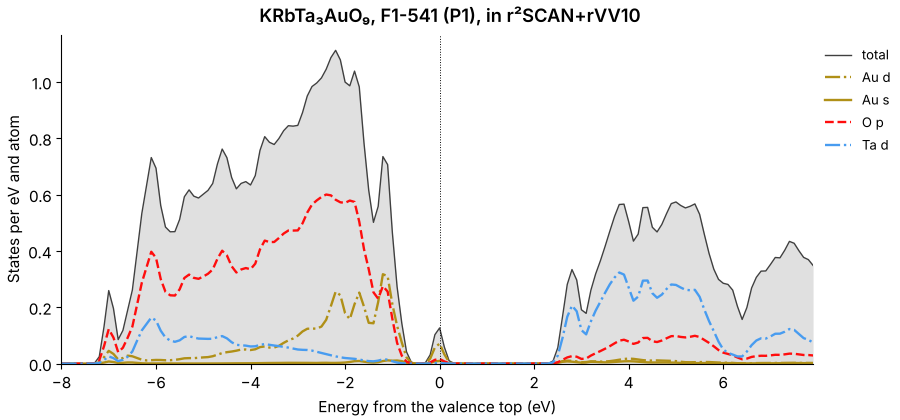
Density of states of F1-541, smeared by 0.1 eV. The gap on the k-mesh is 2.58 eV. The valence top has most weight on Au d, and the conduction bottom on Ta d. No bands along a path were calculated for this cell of 60 atoms.

F1-8, an ordering of polymorph F1, has 60 atoms in the cell that was calculated.
Its relaxation, from the learned potential's structure, with the volume in Å³/atom, the pressure in GPa, the largest force in eV/Å and the energy in meV/atom above the last step's:
15.580 +0.82 0.296 +0.54
15.609 -0.05 0.028 0.00
Relaxed:
P1; a 9.484, b 9.946, c 11.601, α 77.9, β 89.9, γ 61.7
K 0.275 0.179 0.087
K 0.591 0.512 0.750
K 0.053 0.850 0.646
K 0.946 0.153 0.351
Rb 0.193 0.561 0.958
Rb 0.417 0.483 0.250
Rb 0.808 0.433 0.044
Rb 0.729 0.814 0.912
Ta 0.975 0.556 0.266
Ta 0.591 0.825 0.213
Ta 0.408 0.175 0.787
Ta 0.675 0.153 0.047
Ta 0.326 0.846 0.950
Ta 0.950 0.098 0.865
Ta 0.728 0.545 0.466
Ta 0.026 0.440 0.735
Ta 0.657 0.192 0.595
Ta 0.270 0.458 0.536
Ta 0.050 0.902 0.134
Ta 0.342 0.810 0.406
Au 0.433 0.126 0.389
Au 0.564 0.876 0.611
Au 0.783 0.891 0.431
Au 0.215 0.113 0.568
O 0.101 0.052 0.009
O 0.091 0.426 0.174
O 0.132 0.493 0.406
O 0.008 0.737 0.209
O 0.423 0.958 0.314
O 0.230 0.331 0.847
O 0.238 0.749 0.074
O 0.453 0.283 0.472
O 0.556 0.134 0.912
O 0.629 0.992 0.149
O 0.513 0.326 0.078
O 0.538 0.663 0.327
O 0.461 0.339 0.675
O 0.483 0.672 0.915
O 0.445 0.864 0.086
O 0.371 0.006 0.849
O 0.760 0.253 0.922
O 0.544 0.717 0.532
O 0.574 0.045 0.684
O 0.770 0.663 0.158
O 0.865 0.512 0.596
O 0.994 0.258 0.784
O 0.911 0.560 0.832
O 0.898 0.950 0.990
O 0.772 0.724 0.363
O 0.784 0.058 0.502
O 0.820 0.108 0.727
O 0.681 0.377 0.527
O 0.121 0.565 0.641
O 0.859 0.094 0.162
O 0.879 0.435 0.364
O 0.140 0.906 0.837
O 0.180 0.888 0.273
O 0.316 0.626 0.476
O 0.213 0.947 0.496
O 0.227 0.278 0.637
K has 5 or 6 O at 2.60–3.15 Å (uncounted ones from 3.22); Rb has 6 O at 2.66–3.22 Å (uncounted ones from 3.25); Ta has 5 or 6 O at 1.79–2.34 Å (uncounted ones from 2.38); Au has 2 O at 2.01–2.08 Å.
By those neighbours, the K polyhedra share edges with one another and form isolated groups; the Rb polyhedra share corners and edges with one another and form isolated groups; the Ta polyhedra share corners and edges with one another and form sheets; no two Au share an anion. All the bonds between cations and anions together form a three-dimensional network.

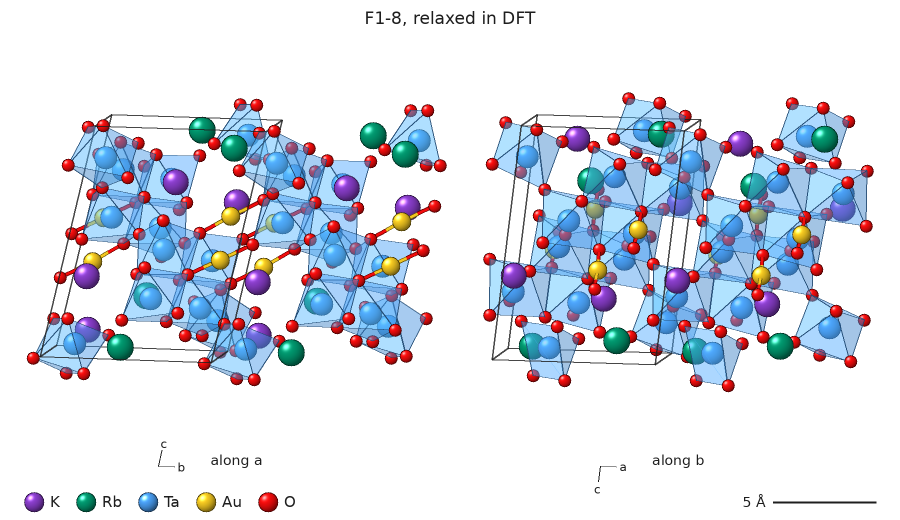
F1-8, relaxed in DFT, seen along a (left) and along b (right), with its conventional cell outlined. Polyhedra are drawn round Ta, and the bonds of K and Rb are left out.

Volume 15.61 Å³/atom. Energy +1.2 meV/atom above DFT's lowest, where the learned potential had +0.8 above its own lowest of these.
On the final k-mesh, 3×3×2, the largest force is 0.025 eV/Å.
The gap is 2.45 eV, and the smallest direct one 2.48 eV.
The valence top lies at k = (0.000, 0.000, 0.500) in the calculated cell's axes, and is 68% Au d, 16% O p and 11% Au s. Its inverse masses along x, y and z are 0.19, 0.34 and 0.01 per electron mass.
The conduction bottom lies at k = (-0.333, 0.333, 0.000) in the calculated cell's axes, and is 79% Ta d, 9% O p, 4% Au d and 3% Au s. Its inverse masses along x, y and z are 0.27, 0.19 and 0.15 per electron mass.
The relaxation and the bands in r²SCAN+rVV10 took 4353 s on 16 CPU cores (AMD EPYC).
In our DFT code, on that code's own k-mesh, r²SCAN without rVV10 gives a gap of 2.40 eV and the hybrid with 25.3% exact exchange 4.24 eV. That share is 1/ε∞, with ε∞ = 3.95 from r²SCAN's linear response for F1-1, since this one's own ε∞ wasn't calculated. Adding the shift gives 4.28 eV.
The density of states per eV and atom, smeared by 0.1 eV, against the energy in eV from the valence top. An orbital's share counts only what lies in the atoms' spheres. Energies with no states are left out. Columns: total, O p, Ta d, Au d.
-7.2: 0.11 0.05 0.01 0.02
-7.0: 0.20 0.10 0.02 0.03
-6.8: 0.24 0.12 0.03 0.03
-6.6: 0.21 0.10 0.03 0.02
-6.4: 0.46 0.25 0.10 0.01
-6.2: 0.72 0.39 0.16 0.02
-6.0: 0.60 0.32 0.13 0.02
-5.8: 0.50 0.26 0.09 0.01
-5.6: 0.48 0.25 0.08 0.01
-5.4: 0.54 0.28 0.09 0.02
-5.2: 0.58 0.30 0.09 0.02
-5.0: 0.56 0.29 0.08 0.02
-4.8: 0.73 0.38 0.09 0.04
-4.6: 0.76 0.39 0.09 0.04
-4.4: 0.55 0.29 0.06 0.04
-4.2: 0.62 0.33 0.06 0.04
-4.0: 0.71 0.38 0.07 0.05
-3.8: 0.80 0.42 0.07 0.08
-3.6: 0.83 0.43 0.06 0.10
-3.4: 0.86 0.45 0.06 0.11
-3.2: 0.86 0.47 0.06 0.11
-3.0: 0.95 0.52 0.05 0.14
-2.8: 1.05 0.59 0.05 0.14
-2.6: 1.02 0.59 0.04 0.14
-2.4: 0.95 0.60 0.03 0.09
-2.2: 0.87 0.55 0.02 0.08
-2.0: 1.00 0.61 0.02 0.13
-1.8: 0.81 0.49 0.01 0.13
-1.6: 0.78 0.39 0.01 0.24
-1.4: 0.65 0.26 0.01 0.27
-1.2: 0.54 0.18 0.01 0.28
-1.0: 0.35 0.12 0.01 0.17
-0.8: 0.12 0.02 0.00 0.06
-0.6: 0.01 0.00 0.00 0.01
-0.4: 0.13 0.02 0.00 0.07
-0.2: 0.07 0.01 0.00 0.04
0.0: 0.12 0.01 0.00 0.07
0.2: 0.01 0.00 0.00 0.00
2.4: 0.09 0.01 0.06 0.00
2.6: 0.23 0.02 0.14 0.01
2.8: 0.29 0.03 0.16 0.01
3.0: 0.23 0.02 0.13 0.01
3.2: 0.25 0.03 0.15 0.01
3.4: 0.36 0.05 0.21 0.01
3.6: 0.52 0.07 0.31 0.01
3.8: 0.60 0.09 0.34 0.01
4.0: 0.49 0.07 0.26 0.01
4.2: 0.49 0.08 0.27 0.01
4.4: 0.50 0.08 0.26 0.01
4.6: 0.44 0.07 0.20 0.01
4.8: 0.49 0.08 0.22 0.01
5.0: 0.55 0.09 0.25 0.01
5.2: 0.66 0.11 0.33 0.01
5.4: 0.59 0.11 0.28 0.01
5.6: 0.44 0.08 0.17 0.01
5.8: 0.24 0.04 0.08 0.00
6.0: 0.11 0.01 0.02 0.00
6.2: 0.20 0.02 0.03 0.00
6.4: 0.14 0.01 0.02 0.00
6.6: 0.34 0.03 0.08 0.00
6.8: 0.33 0.03 0.09 0.00
7.0: 0.33 0.03 0.09 0.00
7.2: 0.44 0.04 0.11 0.00
7.4: 0.47 0.04 0.12 0.00
7.6: 0.46 0.04 0.10 0.00
7.8: 0.37 0.03 0.08 0.00

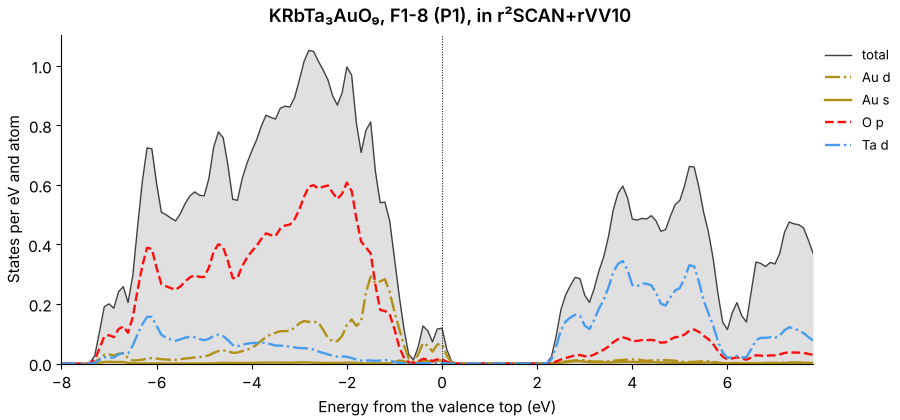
Density of states of F1-8, smeared by 0.1 eV. The gap on the k-mesh is 2.45 eV. The valence top has most weight on Au d, and the conduction bottom on Ta d. No bands along a path were calculated for this cell of 60 atoms.

F1-SQS, a special quasirandom structure of polymorph F1, has 60 atoms in the cell that was calculated.
Relaxed:
P1; a 9.515, b 10.008, c 11.426, α 101.7, β 90.9, γ 117.3
K 0.591 0.188 0.696
K 0.229 0.162 0.407
K 0.127 0.159 0.685
K 0.883 0.814 0.307
Rb 0.571 0.834 0.090
Rb 0.247 0.496 0.996
Rb 0.085 0.503 0.256
Rb 0.749 0.821 0.572
Ta 0.478 0.458 0.272
Ta 0.596 0.187 0.211
Ta 0.400 0.812 0.792
Ta 0.185 0.865 0.066
Ta 0.820 0.143 0.933
Ta 0.935 0.881 0.865
Ta 0.724 0.442 0.466
Ta 0.512 0.542 0.737
Ta 0.135 0.797 0.588
Ta 0.265 0.537 0.538
Ta 0.056 0.120 0.126
Ta 0.852 0.189 0.408
Au 0.447 0.885 0.399
Au 0.005 0.461 0.765
Au 0.783 0.553 0.978
Au 0.503 0.339 0.973
O 0.848 0.968 0.008
O 0.496 0.597 0.188
O 0.377 0.508 0.408
O 0.255 0.288 0.201
O 0.621 0.047 0.320
O 0.431 0.648 0.852
O 0.014 0.258 0.044
O 0.268 0.720 0.477
O 0.291 0.832 0.924
O 0.393 0.015 0.154
O 0.159 0.704 0.123
O 0.798 0.339 0.316
O 0.170 0.621 0.682
O 0.858 0.301 0.854
O 0.700 0.160 0.075
O 0.602 0.981 0.848
O 0.972 0.745 0.955
O 0.756 0.286 0.525
O 0.343 0.918 0.693
O 0.551 0.333 0.141
O 0.618 0.482 0.597
O 0.728 0.711 0.796
O 0.467 0.375 0.812
O 0.139 0.035 0.977
O 0.516 0.286 0.352
O 0.130 0.930 0.505
O 0.038 0.856 0.726
O 0.936 0.612 0.514
O 0.310 0.410 0.625
O 0.086 0.961 0.182
O 0.687 0.571 0.368
O 0.905 0.042 0.810
O 0.932 0.131 0.256
O 0.064 0.374 0.462
O 0.891 0.067 0.486
O 0.469 0.699 0.650
K has 4 to 6 O at 2.50–3.08 Å (uncounted ones from 3.07); Rb has 4 to 7 O at 2.57–3.11 Å (uncounted ones from 3.21); Ta has 5 or 6 O at 1.78–2.34 Å (uncounted ones from 2.37); Au has 1 or 2 O at 1.99–2.11 Å; Au–Au contacts of 2.53 Å.
By those neighbours, the K polyhedra share edges with one another and form isolated groups; the Rb polyhedra share edges with one another and form isolated groups; the Ta polyhedra share corners and edges with one another and form sheets; no two Au share an anion. All the bonds between cations and anions together form a three-dimensional network.
Volume 15.66 Å³/atom. Energy +37.7 meV/atom above DFT's lowest, where the learned potential had +37.2 above its own lowest of these.
On the final k-mesh, 3×3×2, the largest force is 0.029 eV/Å.
The gap is 2.69 eV, and the smallest direct one 2.70 eV.
The valence top lies at k = (0.000, 0.000, 0.500) in the calculated cell's axes, and is 51% Au d, 34% O p and 11% Au s. Its inverse masses along x, y and z are 0.03, 0.18 and 0.04 per electron mass.
The conduction bottom lies at k = (0.333, 0.000, 0.000) in the calculated cell's axes, and is 34% Au d, 22% O p, 14% Au s, 13% Ta d and 9% Au p. Its inverse masses along x, y and z are 0.06, 0.38 and 0.15 per electron mass.
The relaxation and the bands in r²SCAN+rVV10 took 7657 s on 16 CPU cores (AMD EPYC).
In our DFT code, on that code's own k-mesh, r²SCAN without rVV10 gives a gap of 2.69 eV and the hybrid with 25.3% exact exchange 4.69 eV. That share is 1/ε∞, with ε∞ = 3.95 from r²SCAN's linear response for F1-1. Adding the shift gives 4.69 eV.

S1445, an ordered state, has 60 atoms in the cell that was calculated.
Relaxed:
P1; a 7.512, b 10.571, c 12.949, α 114.0, β 106.5, γ 90.3
K 0.157 0.700 0.799
K 0.994 0.515 0.511
K 0.666 0.172 0.342
K 0.166 0.171 0.336
Rb 0.098 0.539 0.996
Rb 0.851 0.326 0.172
Rb 0.596 0.435 0.979
Rb 0.365 0.879 0.215
Ta 0.669 0.674 0.835
Ta 0.160 0.160 0.833
Ta 0.820 0.330 0.673
Ta 0.003 0.995 0.001
Ta 0.340 0.325 0.167
Ta 0.834 0.827 0.162
Ta 0.505 0.997 0.006
Ta 0.673 0.652 0.326
Ta 0.986 0.003 0.494
Ta 0.505 0.504 0.506
Ta 0.180 0.665 0.330
Ta 0.312 0.355 0.676
Au 0.693 0.915 0.599
Au 0.549 0.004 0.765
Au 0.421 0.054 0.560
Au 0.230 0.811 0.609
O 0.067 0.405 0.672
O 0.562 0.252 0.658
O 0.408 0.359 0.337
O 0.254 0.304 0.000
O 0.886 0.805 0.881
O 0.955 0.260 0.787
O 0.667 0.594 0.454
O 0.838 0.147 0.541
O 0.814 0.843 0.454
O 0.698 0.392 0.544
O 0.012 0.054 0.877
O 0.811 0.506 0.793
O 0.759 0.056 0.006
O 0.259 0.935 0.004
O 0.102 0.003 0.663
O 0.908 0.980 0.333
O 0.553 0.469 0.205
O 0.634 0.937 0.130
O 0.310 0.271 0.784
O 0.507 0.812 0.882
O 0.451 0.527 0.797
O 0.388 0.071 0.886
O 0.676 0.721 0.207
O 0.509 0.185 0.135
O 0.431 0.717 0.332
O 0.934 0.605 0.337
O 0.760 0.685 0.002
O 0.596 0.643 0.671
O 0.192 0.161 0.536
O 0.297 0.630 0.479
O 0.007 0.936 0.130
O 0.182 0.484 0.213
O 0.136 0.183 0.127
O 0.050 0.732 0.214
O 0.324 0.407 0.547
O 0.212 0.892 0.448
K has 5 or 6 O at 2.59–2.87 Å; Rb has 6 O at 2.67–3.16 Å; Ta has 6 O at 1.89–2.22 Å; Au has 1 or 3 O at 2.04–2.53 Å; Au–Au contacts of 2.51–2.58 Å.
By those neighbours, the K polyhedra share corners with one another and form chains; the Rb polyhedra share corners with one another and form chains; the Ta polyhedra share corners with one another and form a three-dimensional network; the Au polyhedra share corners with one another and form isolated groups. All the bonds between cations and anions together form a three-dimensional network.
Volume 14.87 Å³/atom. Energy +29.3 meV/atom above DFT's lowest, where the learned potential had +39.2 above its own lowest of these.
On the final k-mesh, 3×3×2, the largest force is 0.033 eV/Å.
The gap is 0.87 eV, and direct.
The valence top lies at k = (0.000, 0.000, 0.000) in the calculated cell's axes, and is 66% Au d, 22% O p and 8% Au s. Its inverse masses along x, y and z are 0.09, 0.02 and 0.06 per electron mass.
The conduction bottom lies at k = (0.000, 0.000, 0.000) in the calculated cell's axes, and is 48% Au d, 31% O p, 8% Au s and 7% Ta d. Its inverse masses along x, y and z are 0.30, 0.23 and 0.29 per electron mass.
The relaxation and the bands in r²SCAN+rVV10 took 23856 s on 16 CPU cores (AMD EPYC).
In our DFT code, on that code's own k-mesh, r²SCAN without rVV10 gives a gap of 0.87 eV and the hybrid with 25.3% exact exchange 2.58 eV. That share is 1/ε∞, with ε∞ = 3.95 from r²SCAN's linear response for F1-1, since this one's own ε∞ wasn't calculated. Adding the shift gives 2.58 eV.

S195, an ordered state, has 60 atoms in the cell that was calculated.
Its relaxation, from the learned potential's structure, with the volume in Å³/atom, the pressure in GPa, the largest force in eV/Å and the energy in meV/atom above the last step's:
15.630 +0.77 0.336 +0.52
15.675 -0.04 0.205 +0.20
15.677 -0.22 0.165 +0.10
15.673 +0.05 0.021 0.00
Relaxed:
P1; a 9.529, b 9.921, c 11.524, α 102.1, β 90.8, γ 117.1
K 0.397 0.328 0.822
K 0.105 0.666 0.181
K 0.939 0.342 0.848
K 0.739 0.677 0.417
Rb 0.403 0.987 0.736
Rb 0.235 0.998 0.485
Rb 0.930 0.682 0.935
Rb 0.596 0.980 0.250
Ta 0.290 0.053 0.035
Ta 0.044 0.614 0.634
Ta 0.673 0.366 0.570
Ta 0.979 0.969 0.769
Ta 0.923 0.350 0.377
Ta 0.739 0.956 0.966
Ta 0.357 0.699 0.899
Ta 0.662 0.302 0.099
Ta 0.595 0.712 0.699
Ta 0.410 0.316 0.291
Ta 0.024 0.025 0.234
Ta 0.305 0.638 0.432
Au 0.109 0.282 0.611
Au 0.226 0.387 0.058
Au 0.766 0.060 0.565
Au 0.570 0.607 0.102
O 0.100 0.442 0.533
O 0.554 0.868 0.833
O 0.550 0.335 0.417
O 0.007 0.790 0.687
O 0.146 0.010 0.896
O 0.645 0.556 0.624
O 0.109 0.121 0.693
O 0.520 0.234 0.640
O 0.476 0.204 0.974
O 0.427 0.577 0.778
O 0.225 0.167 0.340
O 0.203 0.735 0.543
O 0.781 0.800 0.833
O 0.235 0.225 0.132
O 0.186 0.655 0.774
O 0.691 0.113 0.041
O 0.779 0.329 0.253
O 0.330 0.878 0.980
O 0.820 0.438 0.035
O 0.227 0.550 0.978
O 0.105 0.502 0.325
O 0.135 0.929 0.129
O 0.858 0.464 0.696
O 0.907 0.091 0.888
O 0.453 0.152 0.183
O 0.881 0.516 0.486
O 0.866 0.954 0.093
O 0.394 0.500 0.356
O 0.470 0.713 0.572
O 0.942 0.169 0.309
O 0.374 0.788 0.353
O 0.944 0.875 0.314
O 0.781 0.903 0.649
O 0.756 0.220 0.481
O 0.556 0.762 0.015
O 0.580 0.448 0.188
K has 4 to 7 O at 2.51–3.03 Å; Rb has 4 to 7 O at 2.60–3.11 Å (uncounted ones from 3.12); Ta has 5 or 6 O at 1.78–2.25 Å, not counting any longer bonds; Au has 2 O at 2.01–2.06 Å.
By those neighbours, the K polyhedra share edges with one another and form isolated groups; the Rb polyhedra share corners and edges with one another and form isolated groups; the Ta polyhedra share corners and edges with one another and form sheets; no two Au share an anion. All the bonds between cations and anions together form a three-dimensional network.

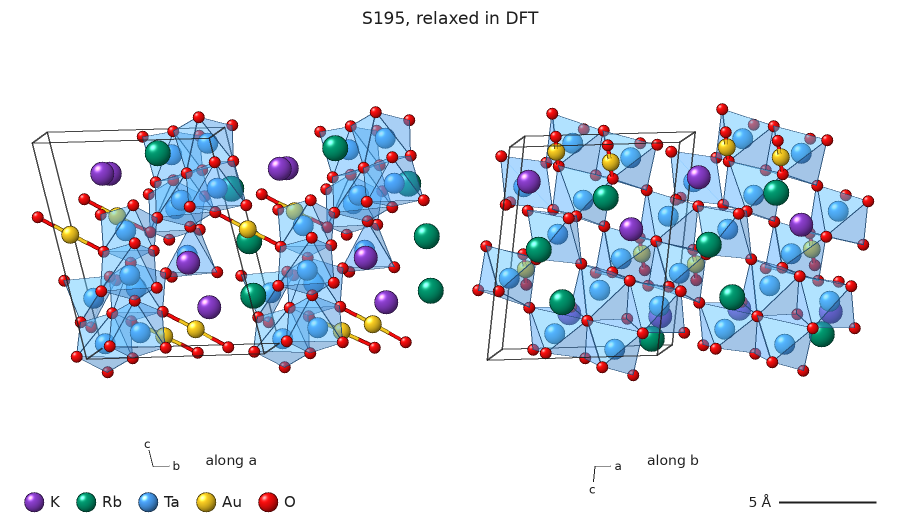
S195, relaxed in DFT, seen along a (left) and along b (right), with its conventional cell outlined. Polyhedra are drawn round Ta, and the bonds of K and Rb are left out.

Volume 15.67 Å³/atom. Energy +9.3 meV/atom above DFT's lowest, where the learned potential had +8.9 above its own lowest of these.
On the final k-mesh, 3×3×2, the largest force is 0.023 eV/Å.
The gap is 2.90 eV, and the smallest direct one 2.92 eV.
The valence top lies at k = (0.000, 0.333, 0.000) in the calculated cell's axes, and is 65% Au d, 19% O p and 12% Au s. Its inverse masses along x, y and z are 0.19, 0.06 and 0.13 per electron mass.
The conduction bottom lies at k = (0.000, 0.333, 0.500) in the calculated cell's axes, and is 83% Ta d and 7% O p. Its inverse masses along x, y and z are 0.30, 0.15 and 0.16 per electron mass.
The relaxation and the bands in r²SCAN+rVV10 took 9523 s on 16 CPU cores (AMD EPYC).
In our DFT code, on that code's own k-mesh, r²SCAN without rVV10 gives a gap of 2.86 eV and the hybrid with 25.3% exact exchange 4.74 eV. That share is 1/ε∞, with ε∞ = 3.95 from r²SCAN's linear response for F1-1, since this one's own ε∞ wasn't calculated. Adding the shift gives 4.77 eV.
The density of states per eV and atom, smeared by 0.1 eV, against the energy in eV from the valence top. An orbital's share counts only what lies in the atoms' spheres. Energies with no states are left out. Columns: total, O p, Ta d, Au d.
-6.6: 0.17 0.08 0.02 0.03
-6.4: 0.35 0.17 0.04 0.06
-6.2: 0.16 0.08 0.02 0.02
-6.0: 0.40 0.22 0.09 0.01
-5.8: 0.75 0.41 0.16 0.01
-5.6: 0.58 0.31 0.12 0.01
-5.4: 0.50 0.26 0.09 0.01
-5.2: 0.51 0.26 0.08 0.02
-5.0: 0.61 0.31 0.09 0.02
-4.8: 0.57 0.29 0.09 0.02
-4.6: 0.60 0.31 0.09 0.03
-4.4: 0.62 0.33 0.08 0.03
-4.2: 0.64 0.34 0.08 0.04
-4.0: 0.64 0.33 0.07 0.05
-3.8: 0.67 0.36 0.07 0.05
-3.6: 0.71 0.38 0.07 0.06
-3.4: 0.77 0.41 0.07 0.06
-3.2: 0.78 0.43 0.07 0.06
-3.0: 0.77 0.43 0.06 0.06
-2.8: 0.84 0.48 0.06 0.08
-2.6: 1.01 0.56 0.06 0.13
-2.4: 1.05 0.57 0.05 0.17
-2.2: 1.04 0.55 0.04 0.20
-2.0: 0.96 0.57 0.03 0.12
-1.8: 1.04 0.60 0.03 0.16
-1.6: 1.23 0.61 0.02 0.34
-1.4: 1.04 0.57 0.01 0.22
-1.2: 0.60 0.36 0.01 0.08
-1.0: 0.34 0.15 0.01 0.13
-0.8: 0.59 0.24 0.01 0.26
-0.6: 0.41 0.16 0.01 0.18
-0.4: 0.02 0.01 0.00 0.01
-0.2: 0.08 0.01 0.00 0.04
0.0: 0.23 0.03 0.00 0.12
0.2: 0.01 0.00 0.00 0.01
2.8: 0.06 0.00 0.04 0.00
3.0: 0.17 0.01 0.11 0.00
3.2: 0.23 0.02 0.15 0.00
3.4: 0.29 0.03 0.16 0.01
3.6: 0.26 0.03 0.14 0.01
3.8: 0.38 0.05 0.23 0.01
4.0: 0.54 0.07 0.33 0.01
4.2: 0.54 0.08 0.31 0.01
4.4: 0.44 0.07 0.22 0.02
4.6: 0.46 0.07 0.23 0.02
4.8: 0.55 0.09 0.28 0.01
5.0: 0.58 0.10 0.28 0.01
5.2: 0.52 0.08 0.26 0.01
5.4: 0.59 0.10 0.31 0.01
5.6: 0.55 0.10 0.27 0.01
5.8: 0.49 0.09 0.21 0.00
6.0: 0.41 0.08 0.17 0.01
6.2: 0.31 0.06 0.11 0.00
6.4: 0.20 0.03 0.05 0.00
6.6: 0.23 0.03 0.04 0.00
6.8: 0.29 0.03 0.06 0.00
7.0: 0.33 0.03 0.07 0.00
7.2: 0.30 0.03 0.08 0.00
7.4: 0.36 0.03 0.09 0.00
7.6: 0.45 0.04 0.12 0.00
7.8: 0.45 0.04 0.12 0.00
8.0: 0.38 0.03 0.10 0.00

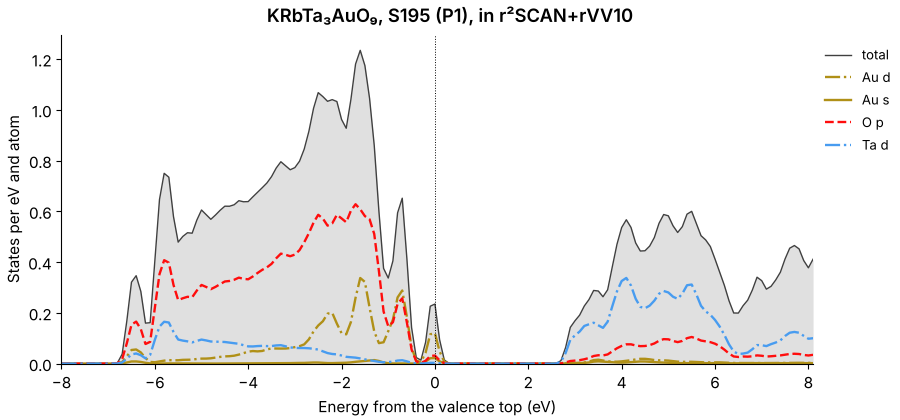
Density of states of S195, smeared by 0.1 eV. The gap on the k-mesh is 2.90 eV. The valence top has most weight on Au d, and the conduction bottom on Ta d. No bands along a path were calculated for this cell of 60 atoms.

S25, an ordered state, has 60 atoms in the cell that was calculated.
Its relaxation, from the learned potential's structure, with the volume in Å³/atom, the pressure in GPa, the largest force in eV/Å and the energy in meV/atom above the last step's:
15.649 +0.77 0.311 +0.44
15.689 -0.01 0.021 0.00
Relaxed:
P-1; a 9.631, b 9.867, c 11.412, α 99.9, β 91.3, γ 117.5
K 2i 0.925 0.342 0.836
K 2i 0.252 0.684 0.911
Rb 2i 0.257 0.026 0.528
Rb 2i 0.423 0.332 0.827
Ta 2i 0.079 0.648 0.631
Ta 2i 0.270 0.039 0.034
Ta 2i 0.861 0.701 0.899
Ta 2i 0.393 0.291 0.304
Ta 2i 0.189 0.375 0.573
Ta 2i 0.500 0.979 0.767
Au 2i 0.686 0.300 0.604
Au 2i 0.992 0.053 0.734
O 2i 0.157 0.455 0.029
O 2i 0.532 0.806 0.849
O 2i 0.105 0.483 0.688
O 2i 0.689 0.102 0.878
O 2i 0.070 0.865 0.975
O 2i 0.031 0.335 0.239
O 2i 0.532 0.141 0.689
O 2i 0.155 0.223 0.661
O 2i 0.849 0.458 0.522
O 2i 0.825 0.888 0.807
O 2i 0.420 0.122 0.353
O 2i 0.016 0.748 0.525
O 2i 0.238 0.203 0.989
O 2i 0.661 0.593 0.793
O 2i 0.403 0.540 0.646
O 2i 0.380 0.018 0.902
O 2i 0.278 0.816 0.692
O 2i 0.289 0.313 0.440
K has 4 or 7 O at 2.54–3.05 Å (uncounted ones from 3.10); Rb has 4 or 6 O at 2.61–3.08 Å; Ta has 5 or 6 O at 1.81–2.28 Å, not counting any longer bonds; Au has 2 O at 2.01–2.03 Å.
By those neighbours, the K polyhedra share edges with one another and form isolated groups; the Rb polyhedra share edges with one another and form isolated groups; the Ta polyhedra share corners and edges with one another and form sheets; no two Au share an anion. All the bonds between cations and anions together form a three-dimensional network.

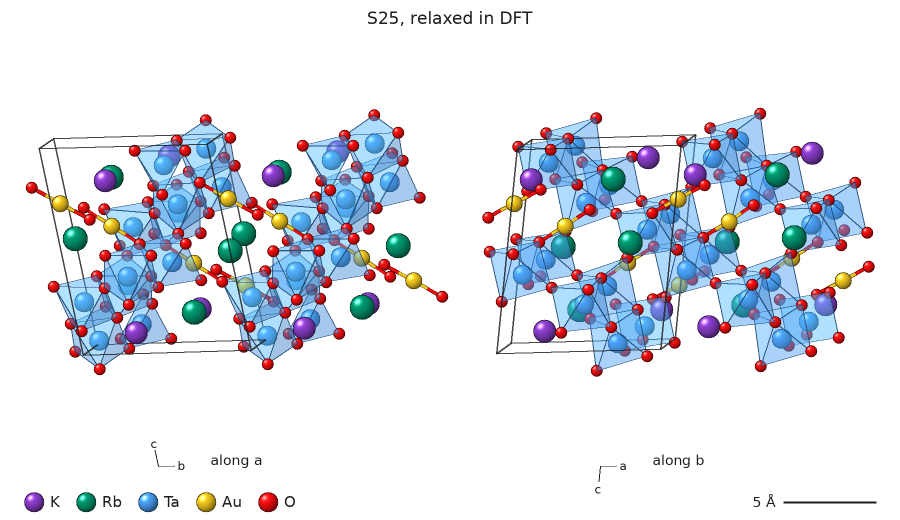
S25, relaxed in DFT, seen along a (left) and along b (right), with its conventional cell outlined. Polyhedra are drawn round Ta, and the bonds of K and Rb are left out.

Volume 15.69 Å³/atom. Energy +2.9 meV/atom above DFT's lowest, where the learned potential had +3.1 above its own lowest of these.
On the final k-mesh, 3×3×2, the largest force is 0.024 eV/Å.
The gap is 3.67 eV, and the smallest direct one 3.68 eV.
The valence top lies at k = (0.333, 0.000, 0.500) in the calculated cell's axes, and is 48% O p and 46% Au d. Its inverse masses along x, y and z are 0.08, 0.20 and 0.12 per electron mass.
The conduction bottom lies at k = (0.000, 0.333, 0.000) in the calculated cell's axes, and is 86% Ta d and 8% O p. Its inverse masses along x, y and z are 0.43, 0.05 and 0.13 per electron mass.
The relaxation and the bands in r²SCAN+rVV10 took 19661 s on 16 CPU cores (AMD EPYC).
In our DFT code, on that code's own k-mesh, r²SCAN without rVV10 gives a gap of 3.66 eV and the hybrid with 25.3% exact exchange 5.72 eV. That share is 1/ε∞, with ε∞ = 3.95 from r²SCAN's linear response for F1-1, since this one's own ε∞ wasn't calculated. Adding the shift gives 5.73 eV.
The density of states per eV and atom, smeared by 0.1 eV, against the energy in eV from the valence top. An orbital's share counts only what lies in the atoms' spheres. Energies with no states are left out. Columns: total, O p, Ta d, Au d.
-6.2: 0.03 0.01 0.00 0.01
-6.0: 0.28 0.13 0.03 0.05
-5.8: 0.19 0.09 0.02 0.03
-5.6: 0.18 0.09 0.02 0.03
-5.4: 0.47 0.26 0.11 0.01
-5.2: 0.75 0.41 0.17 0.01
-5.0: 0.55 0.30 0.12 0.01
-4.8: 0.43 0.23 0.08 0.01
-4.6: 0.49 0.25 0.08 0.01
-4.4: 0.64 0.33 0.10 0.02
-4.2: 0.66 0.34 0.10 0.02
-4.0: 0.65 0.34 0.10 0.02
-3.8: 0.66 0.35 0.09 0.03
-3.6: 0.71 0.37 0.09 0.04
-3.4: 0.65 0.33 0.07 0.06
-3.2: 0.73 0.38 0.07 0.07
-3.0: 0.67 0.36 0.06 0.05
-2.8: 0.74 0.41 0.07 0.04
-2.6: 0.77 0.44 0.07 0.04
-2.4: 0.77 0.45 0.06 0.04
-2.2: 0.82 0.49 0.06 0.05
-2.0: 0.89 0.55 0.05 0.06
-1.8: 0.90 0.56 0.04 0.06
-1.6: 0.97 0.58 0.03 0.11
-1.4: 1.31 0.59 0.03 0.41
-1.2: 1.44 0.59 0.02 0.54
-1.0: 0.95 0.57 0.02 0.15
-0.8: 0.60 0.40 0.01 0.05
-0.6: 0.44 0.27 0.01 0.05
-0.4: 0.61 0.20 0.01 0.22
-0.2: 0.94 0.33 0.02 0.39
0.0: 0.42 0.17 0.01 0.18
0.2: 0.02 0.01 0.00 0.01
3.6: 0.13 0.01 0.09 0.00
3.8: 0.33 0.02 0.23 0.00
4.0: 0.22 0.02 0.14 0.01
4.2: 0.25 0.03 0.14 0.01
4.4: 0.43 0.05 0.26 0.01
4.6: 0.56 0.07 0.34 0.01
4.8: 0.55 0.08 0.31 0.01
5.0: 0.44 0.07 0.21 0.02
5.2: 0.44 0.07 0.21 0.02
5.4: 0.56 0.09 0.29 0.01
5.6: 0.51 0.09 0.25 0.01
5.8: 0.64 0.11 0.31 0.01
6.0: 0.61 0.10 0.28 0.01
6.2: 0.54 0.10 0.24 0.01
6.4: 0.47 0.09 0.21 0.00
6.6: 0.41 0.08 0.17 0.00
6.8: 0.37 0.06 0.11 0.00
7.0: 0.43 0.06 0.07 0.00
7.2: 0.35 0.04 0.05 0.00
7.4: 0.20 0.02 0.05 0.00
7.6: 0.29 0.02 0.09 0.00
7.8: 0.35 0.03 0.11 0.00
8.0: 0.36 0.03 0.11 0.00
8.2: 0.40 0.03 0.11 0.00
8.4: 0.45 0.04 0.11 0.00
8.6: 0.35 0.03 0.08 0.00

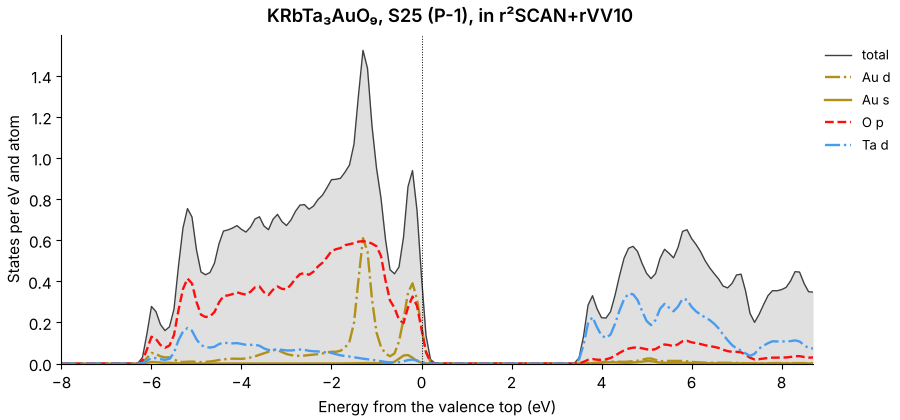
Density of states of S25, smeared by 0.1 eV. The gap on the k-mesh is 3.67 eV. The valence top has most weight on O p, and the conduction bottom on Ta d. No bands along a path were calculated for this cell of 60 atoms.

S281, an ordered state, has 60 atoms in the cell that was calculated.
Its relaxation, from the learned potential's structure, with the volume in Å³/atom, the pressure in GPa, the largest force in eV/Å and the energy in meV/atom above the last step's:
15.712 +0.79 0.320 +0.50
15.751 -0.04 0.021 0.00
Relaxed:
P1; a 9.520, b 9.841, c 11.728, α 101.7, β 91.1, γ 117.6
K 0.629 0.147 0.610
K 0.392 0.487 0.249
K 0.378 0.813 0.315
K 0.270 0.508 0.992
Rb 0.742 0.178 0.920
Rb 0.602 0.482 0.749
Rb 0.935 0.154 0.410
Rb 0.119 0.178 0.676
Ta 0.604 0.210 0.203
Ta 0.396 0.789 0.799
Ta 0.012 0.525 0.717
Ta 0.304 0.122 0.938
Ta 0.281 0.553 0.533
Ta 0.058 0.111 0.133
Ta 0.671 0.852 0.075
Ta 0.985 0.467 0.260
Ta 0.919 0.849 0.878
Ta 0.742 0.488 0.451
Ta 0.370 0.209 0.399
Ta 0.652 0.815 0.610
Au 0.764 0.544 0.056
Au 0.114 0.770 0.099
Au 0.234 0.891 0.565
Au 0.893 0.781 0.278
O 0.435 0.626 0.677
O 0.878 0.010 0.996
O 0.880 0.509 0.578
O 0.353 0.953 0.869
O 0.465 0.179 0.074
O 0.958 0.680 0.813
O 0.405 0.269 0.859
O 0.876 0.353 0.763
O 0.783 0.385 0.140
O 0.754 0.710 0.978
O 0.565 0.322 0.511
O 0.564 0.928 0.720
O 0.105 0.940 0.031
O 0.559 0.376 0.311
O 0.530 0.803 0.930
O 0.009 0.281 0.193
O 0.150 0.534 0.390
O 0.656 0.044 0.142
O 0.116 0.599 0.169
O 0.526 0.716 0.148
O 0.466 0.731 0.489
O 0.452 0.085 0.298
O 0.207 0.607 0.826
O 0.215 0.241 0.047
O 0.796 0.321 0.339
O 0.227 0.724 0.643
O 0.201 0.154 0.267
O 0.699 0.651 0.519
O 0.774 0.816 0.753
O 0.320 0.384 0.462
O 0.793 0.988 0.567
O 0.256 0.062 0.484
O 0.098 0.015 0.835
O 0.103 0.418 0.602
O 0.873 0.938 0.195
O 0.906 0.615 0.353
K has 4 or 5 O at 2.48–2.93 Å (uncounted ones from 2.98); Rb has 5 or 6 O at 2.64–3.23 Å (uncounted ones from 3.25); Ta has 5 or 6 O at 1.79–2.33 Å (uncounted ones from 2.39); Au has 2 O at 2.02–2.07 Å.
By those neighbours, the K polyhedra share corners and edges with one another and form isolated groups; the Rb polyhedra share corners and edges with one another and form isolated groups; the Ta polyhedra share corners and edges with one another and form sheets; no two Au share an anion. All the bonds between cations and anions together form a three-dimensional network.

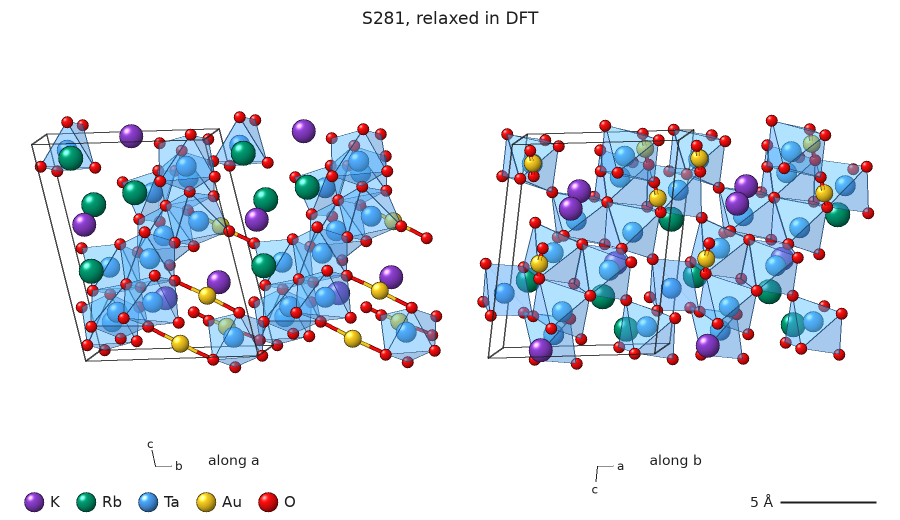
S281, relaxed in DFT, seen along a (left) and along b (right), with its conventional cell outlined. Polyhedra are drawn round Ta, and the bonds of K and Rb are left out.

Volume 15.75 Å³/atom. Energy +12.0 meV/atom above DFT's lowest, where the learned potential had +10.8 above its own lowest of these.
On the final k-mesh, 3×3×2, the largest force is 0.026 eV/Å.
The gap is 2.82 eV, and direct to within 0.005 eV.
The valence top lies at k = (-0.333, 0.333, 0.500) in the calculated cell's axes, and is 68% Au d, 17% O p and 11% Au s. Its inverse masses along x, y and z are 0.04, 0.17 and 0.03 per electron mass.
The conduction bottom lies at k = (-0.333, 0.333, 0.000) in the calculated cell's axes, and is 80% Ta d, 9% O p and 3% Au d. Its inverse masses along x, y and z are 0.15, 0.23 and 0.15 per electron mass.
The relaxation and the bands in r²SCAN+rVV10 took 16701 s on 16 CPU cores (AMD EPYC).
In our DFT code, on that code's own k-mesh, r²SCAN without rVV10 gives a gap of 2.79 eV and the hybrid with 25.3% exact exchange 4.67 eV. That share is 1/ε∞, with ε∞ = 3.95 from r²SCAN's linear response for F1-1, since this one's own ε∞ wasn't calculated. Adding the shift gives 4.71 eV.
The density of states per eV and atom, smeared by 0.1 eV, against the energy in eV from the valence top. An orbital's share counts only what lies in the atoms' spheres. Energies with no states are left out. Columns: total, O p, Ta d, Au d.
-6.8: 0.02 0.01 0.00 0.00
-6.6: 0.22 0.11 0.02 0.04
-6.4: 0.36 0.17 0.04 0.06
-6.2: 0.14 0.07 0.02 0.01
-6.0: 0.53 0.29 0.12 0.01
-5.8: 0.76 0.41 0.17 0.01
-5.6: 0.56 0.30 0.11 0.01
-5.4: 0.47 0.24 0.08 0.01
-5.2: 0.53 0.27 0.08 0.01
-5.0: 0.61 0.32 0.10 0.02
-4.8: 0.56 0.29 0.08 0.02
-4.6: 0.55 0.29 0.08 0.02
-4.4: 0.71 0.37 0.09 0.03
-4.2: 0.66 0.35 0.08 0.04
-4.0: 0.60 0.31 0.06 0.04
-3.8: 0.65 0.35 0.07 0.05
-3.6: 0.77 0.41 0.07 0.06
-3.4: 0.81 0.44 0.07 0.06
-3.2: 0.74 0.41 0.06 0.06
-3.0: 0.80 0.44 0.06 0.08
-2.8: 0.87 0.48 0.06 0.10
-2.6: 0.99 0.55 0.05 0.13
-2.4: 1.04 0.58 0.05 0.15
-2.2: 0.96 0.57 0.04 0.10
-2.0: 1.03 0.61 0.03 0.14
-1.8: 1.09 0.62 0.02 0.20
-1.6: 1.09 0.62 0.02 0.20
-1.4: 0.83 0.46 0.01 0.19
-1.2: 0.54 0.30 0.01 0.13
-1.0: 0.62 0.21 0.01 0.29
-0.8: 0.55 0.19 0.01 0.26
-0.6: 0.33 0.13 0.01 0.15
-0.4: 0.02 0.01 0.00 0.01
-0.2: 0.08 0.01 0.00 0.04
0.0: 0.24 0.03 0.00 0.12
0.2: 0.02 0.00 0.00 0.01
2.8: 0.11 0.01 0.07 0.00
3.0: 0.20 0.02 0.13 0.00
3.2: 0.27 0.02 0.16 0.01
3.4: 0.26 0.03 0.14 0.01
3.6: 0.28 0.03 0.16 0.01
3.8: 0.41 0.05 0.25 0.01
4.0: 0.60 0.08 0.36 0.01
4.2: 0.53 0.08 0.30 0.02
4.4: 0.46 0.07 0.23 0.02
4.6: 0.49 0.08 0.26 0.01
4.8: 0.48 0.08 0.25 0.01
5.0: 0.47 0.08 0.23 0.01
5.2: 0.54 0.09 0.26 0.01
5.4: 0.57 0.10 0.27 0.01
5.6: 0.57 0.10 0.26 0.01
5.8: 0.53 0.09 0.22 0.01
6.0: 0.43 0.08 0.17 0.01
6.2: 0.30 0.05 0.10 0.00
6.4: 0.21 0.03 0.04 0.00
6.6: 0.14 0.02 0.02 0.00
6.8: 0.18 0.02 0.03 0.00
7.0: 0.28 0.02 0.07 0.00
7.2: 0.37 0.03 0.11 0.00
7.4: 0.45 0.04 0.12 0.00
7.6: 0.45 0.04 0.11 0.00
7.8: 0.45 0.04 0.12 0.00
8.0: 0.42 0.03 0.11 0.00

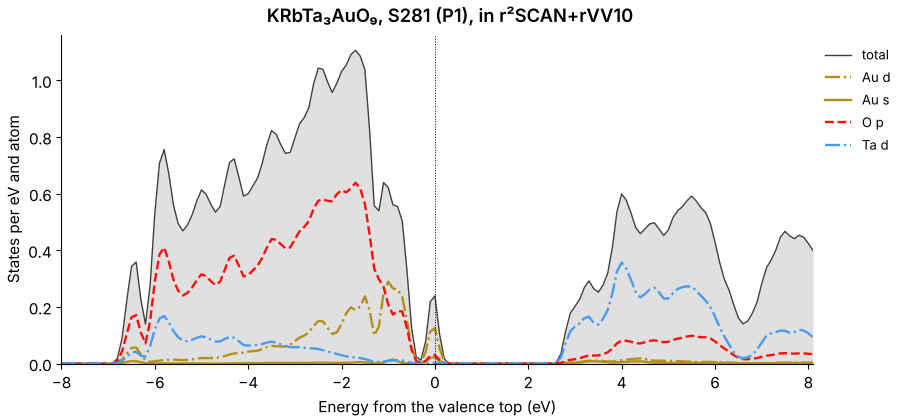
Density of states of S281, smeared by 0.1 eV. The gap on the k-mesh is 2.82 eV. The valence top has most weight on Au d, and the conduction bottom on Ta d. No bands along a path were calculated for this cell of 60 atoms.

S45, an ordered state, has 60 atoms in the cell that was calculated.
Its relaxation, from the learned potential's structure, with the volume in Å³/atom, the pressure in GPa, the largest force in eV/Å and the energy in meV/atom above the last step's:
15.635 +0.77 0.323 +0.42
15.673 -0.01 0.020 0.00
Relaxed:
P-1; a 9.639, b 9.833, c 11.453, α 100.0, β 91.4, γ 117.6
K 2i 0.916 0.320 0.814
K 2i 0.577 0.982 0.756
Rb 2i 0.759 0.012 0.503
Rb 2i 0.426 0.345 0.848
Ta 2i 0.902 0.304 0.298
Ta 2i 0.687 0.362 0.567
Ta 2i 0.979 0.968 0.768
Ta 2i 0.235 0.965 0.966
Ta 2i 0.437 0.370 0.363
Ta 2i 0.340 0.696 0.904
Au 2i 0.182 0.292 0.605
Au 2i 0.845 0.627 0.938
O 2i 0.019 0.129 0.686
O 2i 0.664 0.209 0.644
O 2i 0.350 0.451 0.525
O 2i 0.302 0.865 0.821
O 2i 0.932 0.136 0.342
O 2i 0.512 0.752 0.541
O 2i 0.736 0.201 0.973
O 2i 0.145 0.572 0.800
O 2i 0.899 0.527 0.640
O 2i 0.869 0.022 0.896
O 2i 0.764 0.808 0.690
O 2i 0.787 0.312 0.425
O 2i 0.687 0.464 0.018
O 2i 0.008 0.788 0.858
O 2i 0.596 0.465 0.678
O 2i 0.177 0.083 0.875
O 2i 0.562 0.867 0.976
O 2i 0.542 0.343 0.231
K has 4 or 8 O at 2.48–3.04 Å (uncounted ones from 3.07); Rb has 4 or 5 O at 2.59–3.18 Å (uncounted ones from 3.12); Ta has 5 or 6 O at 1.80–2.31 Å, not counting any longer bonds; Au has 2 O at 2.01–2.04 Å.
By those neighbours, the K polyhedra share edges with one another and form isolated groups; the Rb polyhedra share edges with one another and form isolated groups; the Ta polyhedra share corners and edges with one another and form sheets; no two Au share an anion. All the bonds between cations and anions together form a three-dimensional network.

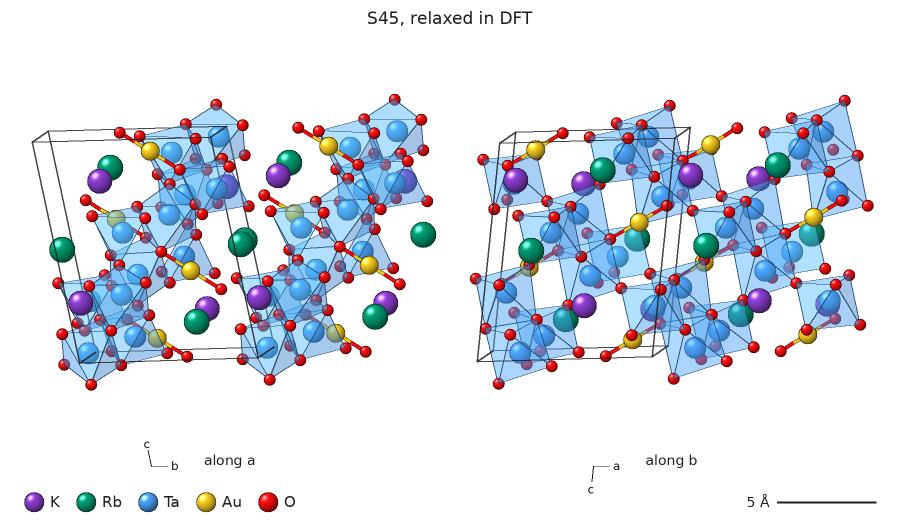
S45, relaxed in DFT, seen along a (left) and along b (right), with its conventional cell outlined. Polyhedra are drawn round Ta, and the bonds of K and Rb are left out.

Volume 15.67 Å³/atom. Energy +4.2 meV/atom above DFT's lowest, where the learned potential had +4.4 above its own lowest of these.
On the final k-mesh, 3×3×2, the largest force is 0.021 eV/Å.
The gap is 3.64 eV, and direct to within 0.005 eV.
The valence top lies at k = (0.333, 0.333, 0.500) in the calculated cell's axes, and is 48% O p and 47% Au d. Its inverse masses along x, y and z are 0.06, 0.38 and 0.22 per electron mass.
The conduction bottom lies at k = (0.000, 0.000, 0.500) in the calculated cell's axes, and is 81% Ta d and 8% O p. Its inverse masses along x, y and z are 0.36, -0.06 and 0.16 per electron mass.
The relaxation and the bands in r²SCAN+rVV10 took 5082 s on 16 CPU cores (AMD EPYC).
In our DFT code, on that code's own k-mesh, r²SCAN without rVV10 gives a gap of 3.63 eV and the hybrid with 25.3% exact exchange 5.67 eV. That share is 1/ε∞, with ε∞ = 3.95 from r²SCAN's linear response for F1-1, since this one's own ε∞ wasn't calculated. Adding the shift gives 5.67 eV.
The density of states per eV and atom, smeared by 0.1 eV, against the energy in eV from the valence top. An orbital's share counts only what lies in the atoms' spheres. Energies with no states are left out. Columns: total, O p, Ta d, Au d.
-6.2: 0.01 0.00 0.00 0.00
-6.0: 0.17 0.08 0.02 0.03
-5.8: 0.24 0.11 0.02 0.04
-5.6: 0.22 0.11 0.03 0.04
-5.4: 0.45 0.25 0.11 0.01
-5.2: 0.73 0.40 0.17 0.01
-5.0: 0.57 0.31 0.12 0.01
-4.8: 0.44 0.23 0.08 0.01
-4.6: 0.47 0.24 0.08 0.01
-4.4: 0.65 0.33 0.10 0.02
-4.2: 0.67 0.34 0.10 0.02
-4.0: 0.63 0.33 0.09 0.02
-3.8: 0.68 0.36 0.10 0.03
-3.6: 0.75 0.39 0.09 0.04
-3.4: 0.61 0.31 0.06 0.05
-3.2: 0.74 0.38 0.07 0.07
-3.0: 0.67 0.36 0.06 0.05
-2.8: 0.71 0.39 0.06 0.04
-2.6: 0.80 0.46 0.07 0.04
-2.4: 0.79 0.46 0.06 0.04
-2.2: 0.80 0.48 0.06 0.05
-2.0: 0.86 0.52 0.05 0.06
-1.8: 0.92 0.57 0.04 0.06
-1.6: 0.94 0.57 0.04 0.09
-1.4: 1.28 0.62 0.03 0.35
-1.2: 1.49 0.62 0.02 0.56
-1.0: 1.05 0.59 0.02 0.21
-0.8: 0.58 0.39 0.01 0.05
-0.6: 0.42 0.27 0.00 0.04
-0.4: 0.49 0.15 0.01 0.17
-0.2: 0.96 0.33 0.02 0.40
0.0: 0.54 0.21 0.01 0.23
0.2: 0.03 0.01 0.00 0.01
3.6: 0.11 0.01 0.08 0.00
3.8: 0.34 0.02 0.23 0.00
4.0: 0.22 0.02 0.14 0.01
4.2: 0.25 0.03 0.13 0.01
4.4: 0.42 0.05 0.25 0.01
4.6: 0.59 0.08 0.36 0.01
4.8: 0.49 0.07 0.28 0.01
5.0: 0.44 0.07 0.23 0.02
5.2: 0.41 0.07 0.19 0.02
5.4: 0.57 0.10 0.29 0.02
5.6: 0.56 0.09 0.29 0.01
5.8: 0.64 0.11 0.32 0.01
6.0: 0.59 0.10 0.27 0.01
6.2: 0.55 0.09 0.24 0.01
6.4: 0.43 0.08 0.18 0.01
6.6: 0.41 0.08 0.16 0.00
6.8: 0.41 0.07 0.13 0.00
7.0: 0.41 0.06 0.08 0.00
7.2: 0.33 0.04 0.05 0.00
7.4: 0.22 0.02 0.05 0.00
7.6: 0.27 0.02 0.09 0.00
7.8: 0.36 0.03 0.09 0.00
8.0: 0.39 0.03 0.09 0.00
8.2: 0.41 0.03 0.10 0.00
8.4: 0.38 0.03 0.09 0.00
8.6: 0.37 0.03 0.09 0.00

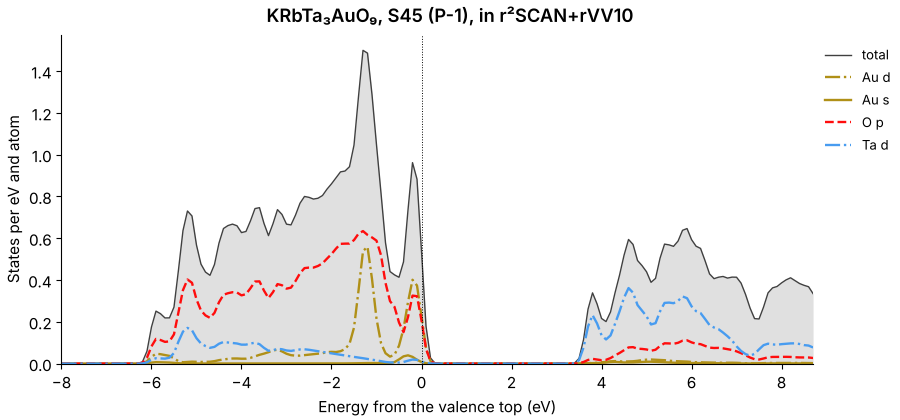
Density of states of S45, smeared by 0.1 eV. The gap on the k-mesh is 3.64 eV. The valence top has most weight on O p, and the conduction bottom on Ta d. No bands along a path were calculated for this cell of 60 atoms.

S847, an ordered state, has 30 atoms in the cell that was calculated.
Its relaxation, from the learned potential's structure, with the volume in Å³/atom, the pressure in GPa, the largest force in eV/Å and the energy in meV/atom above the last step's:
15.895 +0.80 0.137 +0.40
16.215 -0.70 0.144 +1.26
15.969 -0.03 0.021 0.00
Relaxed:
P1; a 7.678, b 8.140, c 9.301, α 113.9, β 99.8, γ 107.2
K 0.068 0.047 0.438
K 0.169 0.209 0.151
Rb 0.639 0.583 0.227
Rb 0.377 0.432 0.770
Ta 0.507 0.996 0.162
Ta 0.815 0.341 0.490
Ta 0.841 0.326 0.818
Ta 0.174 0.668 0.157
Ta 0.183 0.658 0.488
Ta 0.487 0.002 0.819
Au 0.809 0.799 0.979
Au 0.840 0.836 0.664
O 0.724 0.050 0.340
O 0.656 0.966 0.000
O 0.400 0.711 0.079
O 0.600 0.288 0.311
O 0.277 0.954 0.237
O 0.362 0.032 0.983
O 0.064 0.384 0.995
O 0.974 0.294 0.658
O 0.727 0.037 0.741
O 0.950 0.626 0.974
O 0.617 0.285 0.901
O 0.686 0.373 0.653
O 0.393 0.713 0.671
O 0.319 0.621 0.327
O 0.053 0.381 0.415
O 0.282 0.956 0.637
O 0.946 0.632 0.573
O 0.028 0.693 0.311
K has 5 or 6 O at 2.53–2.84 Å; Rb has 5 O at 2.72–2.95 Å; Ta has 6 O at 1.91–2.12 Å; Au has 2 O at 2.01–2.02 Å.
By those neighbours, the K polyhedra share edges with one another and form isolated groups; the Rb polyhedra share edges with one another and form isolated groups; the Ta polyhedra share edges with one another and form sheets; no two Au share an anion. All the bonds between cations and anions together form a three-dimensional network.

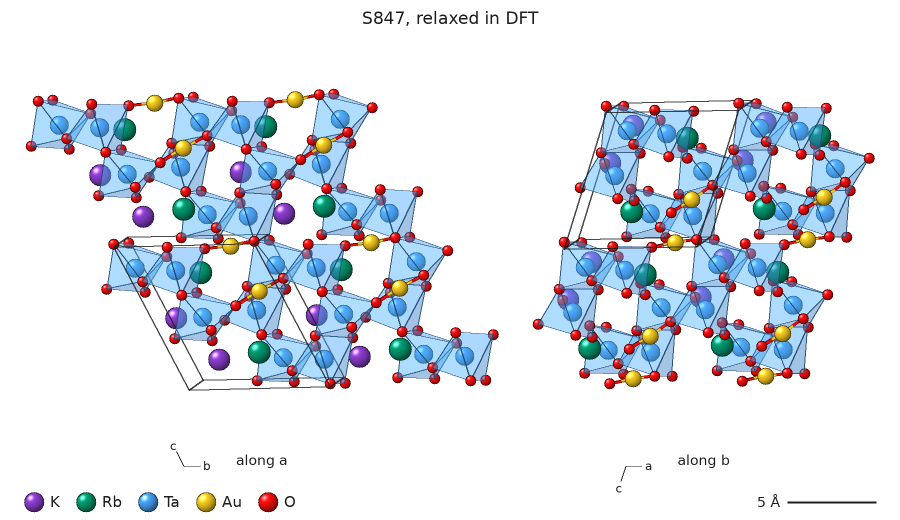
S847, relaxed in DFT, seen along a (left) and along b (right), with its conventional cell outlined. Polyhedra are drawn round Ta, and the bonds of K and Rb are left out.

Volume 15.97 Å³/atom. Energy +15.9 meV/atom above DFT's lowest, where the learned potential had +16.2 above its own lowest of these.
On the final k-mesh, 4×4×3, the largest force is 0.022 eV/Å.
The gap is 3.54 eV, and the smallest direct one 3.59 eV.
The valence top lies at U, and is 60% Au d, 21% O p and 15% Au s. Its inverse masses along x, y and z are 0.15, 0.01 and 0.27 per electron mass.
The conduction bottom lies at Z, and is 48% Ta d, 17% Au d, 16% O p, 6% Au s and 5% O s. Its inverse masses along x, y and z are 0.36, 0.53 and 0.39 per electron mass.
The relaxation and the bands in r²SCAN+rVV10 took 2438 s on 16 CPU cores (AMD EPYC).
In our DFT code, on that code's own k-mesh, r²SCAN without rVV10 gives a gap of 3.55 eV and the hybrid with 25.3% exact exchange 5.48 eV. That share is 1/ε∞, with ε∞ = 3.95 from r²SCAN's linear response for F1-1, since this one's own ε∞ wasn't calculated. Adding the shift gives 5.47 eV.
The bands nearest the valence top, in eV from it:
Γ: -1.12 -1.01 -0.92 -0.87 -0.57 -0.53 -0.34 -0.01 3.63 4.01 4.08 4.13 4.28 4.38 4.45 4.49
X: -1.16 -1.14 -0.91 -0.74 -0.67 -0.50 -0.26 -0.07 3.85 4.00 4.20 4.27 4.28 4.34 4.36 4.46
Y: -1.19 -1.18 -0.93 -0.79 -0.60 -0.54 -0.35 -0.03 3.79 4.05 4.22 4.22 4.35 4.38 4.44 4.52
Z: -1.17 -1.11 -0.89 -0.82 -0.61 -0.52 -0.34 -0.04 3.54 3.96 4.13 4.25 4.34 4.45 4.46 4.50
R: -1.16 -1.07 -0.96 -0.76 -0.66 -0.56 -0.24 0.00 3.97 4.03 4.13 4.17 4.27 4.38 4.40 4.63
T: -1.17 -1.16 -0.96 -0.82 -0.62 -0.56 -0.35 -0.04 3.72 4.06 4.21 4.26 4.29 4.40 4.42 4.51
U: -1.18 -1.13 -0.91 -0.74 -0.70 -0.56 -0.27 0.00 3.82 4.06 4.14 4.19 4.30 4.32 4.44 4.49
V: -1.24 -1.15 -0.96 -0.76 -0.70 -0.55 -0.28 -0.05 3.85 4.11 4.21 4.31 4.35 4.38 4.48 4.50
0.5 of the way from Γ to X: -1.15 -1.08 -0.91 -0.81 -0.64 -0.49 -0.30 -0.04 3.70 4.05 4.13 4.16 4.30 4.37 4.40 4.52
0.5 of the way from Y to Γ: -1.18 -1.08 -0.91 -0.82 -0.57 -0.55 -0.35 -0.03 3.70 4.03 4.13 4.21 4.28 4.38 4.46 4.50
0.5 of the way from Γ to Z: -1.15 -1.07 -0.90 -0.84 -0.58 -0.53 -0.34 -0.03 3.59 4.00 4.12 4.17 4.26 4.41 4.44 4.53
0.5 of the way from R to Γ: -1.17 -1.07 -0.92 -0.78 -0.66 -0.51 -0.28 -0.02 3.88 4.01 4.08 4.15 4.31 4.38 4.44 4.51
0.5 of the way from Γ to T: -1.14 -1.10 -0.91 -0.85 -0.59 -0.56 -0.34 -0.04 3.70 4.05 4.13 4.15 4.30 4.37 4.46 4.50
0.5 of the way from U to Γ: -1.15 -1.07 -0.92 -0.83 -0.63 -0.53 -0.30 -0.01 3.72 4.03 4.13 4.20 4.26 4.38 4.42 4.47
0.5 of the way from Γ to V: -1.19 -1.10 -0.90 -0.78 -0.62 -0.52 -0.30 -0.05 3.79 4.04 4.17 4.19 4.29 4.41 4.43 4.50
The density of states per eV and atom, smeared by 0.1 eV, against the energy in eV from the valence top. An orbital's share counts only what lies in the atoms' spheres. Energies with no states are left out. Columns: total, O p, Ta d, Au d.
-6.6: 0.15 0.07 0.01 0.03
-6.4: 0.28 0.13 0.03 0.05
-6.2: 0.22 0.10 0.02 0.04
-6.0: 0.01 0.00 0.00 0.00
-5.6: 0.13 0.06 0.02 0.01
-5.4: 0.40 0.21 0.07 0.02
-5.2: 0.80 0.41 0.16 0.02
-5.0: 0.97 0.50 0.19 0.03
-4.8: 0.99 0.51 0.19 0.03
-4.6: 0.98 0.52 0.18 0.02
-4.4: 0.77 0.39 0.13 0.01
-4.2: 0.46 0.23 0.07 0.02
-4.0: 0.57 0.29 0.07 0.03
-3.8: 0.73 0.39 0.08 0.04
-3.6: 0.66 0.36 0.07 0.04
-3.4: 0.58 0.32 0.05 0.04
-3.2: 0.59 0.32 0.05 0.05
-3.0: 0.63 0.36 0.05 0.05
-2.8: 0.67 0.38 0.05 0.06
-2.6: 0.61 0.35 0.04 0.06
-2.4: 0.83 0.43 0.05 0.13
-2.2: 1.00 0.50 0.04 0.21
-2.0: 1.10 0.59 0.04 0.20
-1.8: 1.15 0.70 0.04 0.13
-1.6: 1.31 0.81 0.03 0.15
-1.4: 1.39 0.78 0.03 0.27
-1.2: 1.10 0.66 0.02 0.19
-1.0: 0.46 0.21 0.01 0.13
-0.8: 0.48 0.16 0.01 0.22
-0.6: 0.50 0.18 0.01 0.24
-0.4: 0.29 0.10 0.01 0.14
-0.2: 0.23 0.07 0.00 0.11
0.0: 0.25 0.04 0.00 0.11
0.2: 0.02 0.00 0.00 0.01
3.4: 0.01 0.00 0.00 0.00
3.6: 0.11 0.01 0.04 0.01
3.8: 0.19 0.02 0.08 0.02
4.0: 0.39 0.03 0.23 0.01
4.2: 0.78 0.08 0.51 0.01
4.4: 0.92 0.12 0.60 0.00
4.6: 0.68 0.09 0.44 0.00
4.8: 0.76 0.11 0.47 0.01
5.0: 0.62 0.10 0.33 0.02
5.2: 0.54 0.10 0.26 0.01
5.4: 0.60 0.12 0.29 0.01
5.6: 0.52 0.10 0.23 0.01
5.8: 0.49 0.09 0.16 0.02
6.0: 0.38 0.07 0.11 0.01
6.2: 0.29 0.05 0.07 0.01
6.4: 0.08 0.01 0.02 0.00
6.6: 0.19 0.02 0.02 0.00
6.8: 0.28 0.03 0.03 0.00
7.0: 0.31 0.03 0.03 0.00
7.2: 0.28 0.03 0.03 0.00
7.4: 0.36 0.04 0.05 0.00
7.6: 0.36 0.04 0.05 0.00
7.8: 0.20 0.02 0.03 0.00
8.0: 0.17 0.01 0.05 0.00
8.2: 0.35 0.03 0.11 0.00
8.4: 0.49 0.04 0.15 0.00
8.6: 0.52 0.04 0.16 0.00

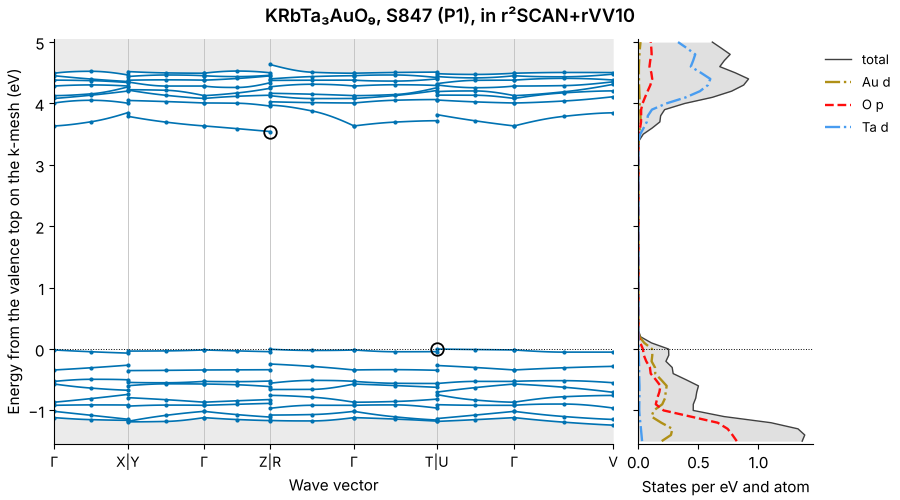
Bands and density of states of S847, in its cell of 30 atoms. The gap is 3.54 eV and indirect. The valence top lies at U with most weight on Au d, and the conduction bottom at Z with most on Ta d. Dots are calculated levels and lines join them in order of energy; only 16 bands round the valence top were kept, and any others lie in the grey areas. Rings mark the band edges.

S91, an ordered state, has 60 atoms in the cell that was calculated.
Its relaxation, from the learned potential's structure, with the volume in Å³/atom, the pressure in GPa, the largest force in eV/Å and the energy in meV/atom above the last step's:
15.595 +0.77 0.313 +0.46
15.633 +0.01 0.024 0.00
Relaxed:
P1; a 9.656, b 9.809, c 11.417, α 99.9, β 91.4, γ 117.5
K 0.258 0.515 0.020
K 0.591 0.853 0.081
K 0.071 0.142 0.655
K 0.259 0.179 0.410
Rb 0.402 0.843 0.340
Rb 0.591 0.179 0.685
Rb 0.753 0.486 0.985
Rb 0.912 0.834 0.339
Ta 0.406 0.802 0.803
Ta 0.607 0.209 0.203
Ta 0.191 0.868 0.071
Ta 0.487 0.476 0.268
Ta 0.729 0.460 0.471
Ta 0.933 0.866 0.868
Ta 0.517 0.529 0.740
Ta 0.829 0.138 0.936
Ta 0.072 0.136 0.133
Ta 0.264 0.524 0.538
Ta 0.851 0.191 0.402
Ta 0.142 0.796 0.601
Au 0.997 0.539 0.232
Au 0.023 0.455 0.775
Au 0.326 0.208 0.902
Au 0.654 0.865 0.566
O 0.500 0.632 0.198
O 0.155 0.705 0.150
O 0.869 0.969 0.020
O 0.831 0.378 0.313
O 0.435 0.634 0.856
O 0.027 0.264 0.041
O 0.232 0.687 0.491
O 0.664 0.078 0.288
O 0.409 0.030 0.148
O 0.374 0.498 0.410
O 0.275 0.302 0.196
O 0.303 0.819 0.940
O 0.858 0.294 0.852
O 0.485 0.371 0.822
O 0.189 0.614 0.697
O 0.162 0.047 0.981
O 0.765 0.293 0.514
O 0.349 0.910 0.703
O 0.578 0.376 0.154
O 0.993 0.755 0.969
O 0.733 0.693 0.815
O 0.716 0.184 0.068
O 0.609 0.968 0.863
O 0.622 0.473 0.605
O 0.169 0.949 0.522
O 0.812 0.029 0.483
O 0.538 0.287 0.356
O 0.487 0.704 0.649
O 0.111 0.975 0.187
O 0.679 0.585 0.379
O 0.909 0.034 0.815
O 0.318 0.405 0.637
O 0.068 0.344 0.481
O 0.046 0.848 0.740
O 0.933 0.629 0.527
O 0.967 0.144 0.269
K has 4 to 8 O at 2.49–3.03 Å (uncounted ones from 3.04); Rb has 4 to 6 O at 2.57–3.13 Å (uncounted ones from 3.09); Ta has 5 or 6 O at 1.80–2.32 Å, not counting any longer bonds; Au has 2 O at 2.01–2.05 Å.
By those neighbours, the K polyhedra share edges with one another and form isolated groups; the Rb polyhedra share edges with one another and form isolated groups; the Ta polyhedra share corners and edges with one another and form sheets; no two Au share an anion. All the bonds between cations and anions together form a three-dimensional network.

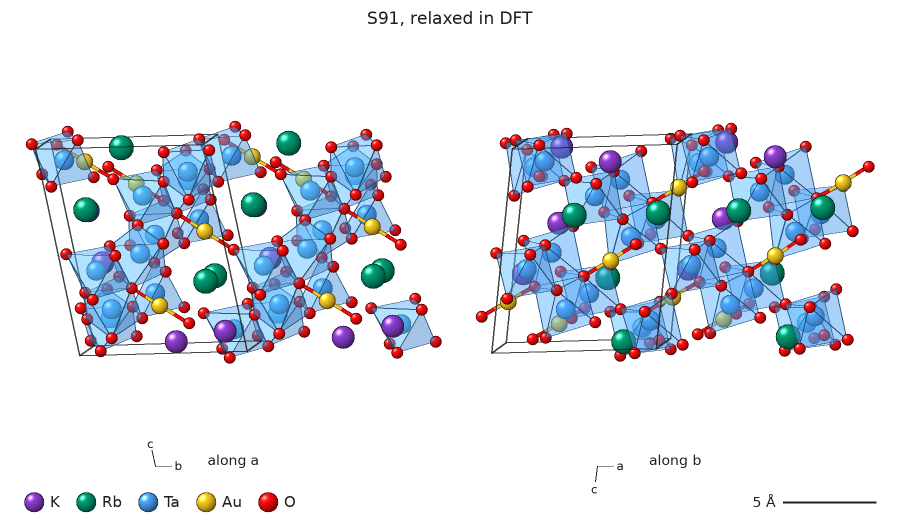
S91, relaxed in DFT, seen along a (left) and along b (right), with its conventional cell outlined. Polyhedra are drawn round Ta, and the bonds of K and Rb are left out.

Volume 15.63 Å³/atom. Energy +5.9 meV/atom above DFT's lowest, where the learned potential had +6.4 above its own lowest of these.
On the final k-mesh, 3×3×2, the largest force is 0.028 eV/Å.
The gap is 3.67 eV, and the smallest direct one 3.68 eV.
The valence top lies at k = (0.333, 0.000, 0.500) in the calculated cell's axes, and is 48% O p and 46% Au d. Its inverse masses along x, y and z are 0.04, 0.09 and 0.10 per electron mass.
The conduction bottom lies at k = (0.000, 0.000, 0.500) in the calculated cell's axes, and is 83% Ta d and 8% O p. Its inverse masses along x, y and z are 0.55, 0.07 and 0.14 per electron mass.
The relaxation and the bands in r²SCAN+rVV10 took 12308 s on 16 CPU cores (AMD EPYC).
In our DFT code, on that code's own k-mesh, r²SCAN without rVV10 gives a gap of 3.66 eV and the hybrid with 25.3% exact exchange 5.71 eV. That share is 1/ε∞, with ε∞ = 3.95 from r²SCAN's linear response for F1-1, since this one's own ε∞ wasn't calculated. Adding the shift gives 5.72 eV.
The density of states per eV and atom, smeared by 0.1 eV, against the energy in eV from the valence top. An orbital's share counts only what lies in the atoms' spheres. Energies with no states are left out. Columns: total, O p, Ta d, Au d.
-6.2: 0.02 0.01 0.00 0.00
-6.0: 0.23 0.11 0.02 0.04
-5.8: 0.19 0.09 0.02 0.03
-5.6: 0.20 0.10 0.03 0.03
-5.4: 0.47 0.25 0.11 0.01
-5.2: 0.76 0.42 0.18 0.01
-5.0: 0.48 0.26 0.10 0.01
-4.8: 0.47 0.25 0.09 0.01
-4.6: 0.52 0.27 0.09 0.01
-4.4: 0.62 0.32 0.10 0.02
-4.2: 0.62 0.32 0.09 0.02
-4.0: 0.68 0.36 0.10 0.02
-3.8: 0.68 0.36 0.09 0.03
-3.6: 0.73 0.38 0.09 0.04
-3.4: 0.64 0.33 0.07 0.06
-3.2: 0.71 0.37 0.07 0.06
-3.0: 0.66 0.36 0.06 0.05
-2.8: 0.72 0.40 0.07 0.04
-2.6: 0.80 0.46 0.07 0.04
-2.4: 0.79 0.46 0.06 0.04
-2.2: 0.82 0.49 0.06 0.05
-2.0: 0.83 0.51 0.05 0.05
-1.8: 0.93 0.58 0.04 0.06
-1.6: 0.95 0.57 0.04 0.10
-1.4: 1.30 0.62 0.03 0.37
-1.2: 1.47 0.60 0.02 0.56
-1.0: 0.93 0.53 0.01 0.18
-0.8: 0.53 0.35 0.01 0.05
-0.6: 0.55 0.34 0.01 0.07
-0.4: 0.65 0.23 0.01 0.23
-0.2: 0.92 0.31 0.02 0.38
0.0: 0.44 0.17 0.01 0.18
0.2: 0.02 0.01 0.00 0.01
3.6: 0.08 0.01 0.05 0.00
3.8: 0.39 0.03 0.26 0.00
4.0: 0.26 0.02 0.15 0.01
4.2: 0.22 0.02 0.13 0.01
4.4: 0.42 0.05 0.25 0.01
4.6: 0.59 0.08 0.36 0.01
4.8: 0.51 0.07 0.29 0.01
5.0: 0.41 0.07 0.21 0.02
5.2: 0.43 0.07 0.20 0.02
5.4: 0.56 0.10 0.29 0.01
5.6: 0.53 0.09 0.27 0.01
5.8: 0.62 0.11 0.31 0.01
6.0: 0.60 0.10 0.28 0.01
6.2: 0.56 0.10 0.24 0.01
6.4: 0.44 0.08 0.20 0.00
6.6: 0.41 0.08 0.17 0.00
6.8: 0.41 0.07 0.13 0.00
7.0: 0.39 0.05 0.07 0.00
7.2: 0.34 0.04 0.05 0.00
7.4: 0.23 0.02 0.05 0.00
7.6: 0.27 0.02 0.09 0.00
7.8: 0.33 0.03 0.09 0.00
8.0: 0.40 0.03 0.10 0.00
8.2: 0.48 0.04 0.13 0.00
8.4: 0.41 0.03 0.11 0.00
8.6: 0.32 0.03 0.07 0.00

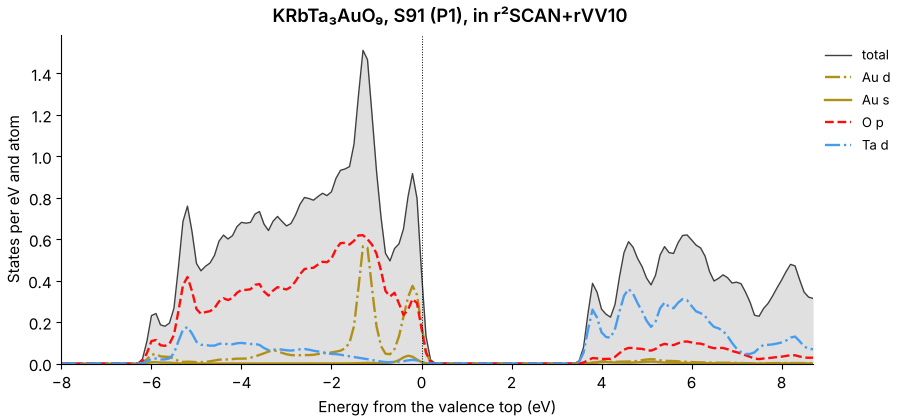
Density of states of S91, smeared by 0.1 eV. The gap on the k-mesh is 3.67 eV. The valence top has most weight on O p, and the conduction bottom on Ta d. No bands along a path were calculated for this cell of 60 atoms.
